# The electronic structure of Hg2Ge3Ru3Pb4F44, state by state (part 2 of 2)

The nominal charges in Hg2Ge3Ru3Pb4F44 are Hg +2, Ge +4, Ru +4, Pb +4 and F -1. A search with a learned interatomic potential found its low states, of which a few were chosen to stand for the rest. The states were relaxed in DFT (VASP 6.6.1, r²SCAN+rVV10, PAW, a cutoff of 600 eV, no spin-orbit coupling and no U), keeping their symmetry. They were picked by the potential's energies, as the lowest states of the close polymorphs and of some unlike ones, with samples of the orderings, so some low states are left out. The relaxations used a coarser k-mesh than the final energies and bands. Spins started parallel, so other magnetic orders weren't tried here. A structure is given by its space group, its conventional cell in Å and degrees, and one atom of each site, with its Wyckoff position and fractional coordinates. Wave vectors and meshes refer to the primitive cell that was calculated, which isn't always the one printed. An atom's neighbours are those within 1.2 times the distance of its nearest, with each distance scaled by the two atoms' covalent radii, and any within the sum of those radii.

F2-2, an ordering of polymorph F1, has 56 atoms in the cell that was calculated.
Its relaxation, from the learned potential's structure, with the volume in Å³/atom, the pressure in GPa, the largest force in eV/Å and the energy in meV/atom above the last step's:
13.629 +3.21 0.941 +6.94
13.358 +3.81 0.937 +6.88
13.467 +0.42 0.287 +1.21
13.610 -0.12 0.108 +0.32
13.641 -0.21 0.103 +0.37
13.610 -0.26 0.112 +0.32
13.340 +0.40 0.099 +0.63
13.553 -0.12 0.095 +0.16
13.524 +0.15 0.046 0.00
13.554 -0.06 0.015 0.00
Relaxed:
P1; a 7.742, b 7.764, c 13.222, α 78.8, β 79.6, γ 80.1
Hg 0.010 0.456 0.753
Hg 0.552 0.918 0.765
Ge 0.029 0.942 0.800
Ge 0.619 0.593 0.017
Ge 0.368 0.570 0.352
Ru 0.426 0.035 0.255
Ru 0.556 0.445 0.688
Ru 0.862 0.864 0.484
Pb 0.308 0.258 0.988
Pb 0.219 0.151 0.520
Pb 0.924 0.367 0.251
Pb 0.886 0.944 0.086
F 0.065 0.150 0.827
F 0.487 0.225 0.692
F 0.328 0.562 0.681
F 0.943 0.653 0.568
F 0.022 0.842 0.936
F 0.489 0.721 0.921
F 0.780 0.532 0.911
F 0.760 0.963 0.606
F 0.763 0.147 0.000
F 0.504 0.393 0.023
F 0.261 0.863 0.782
F 0.041 0.043 0.662
F 0.659 0.783 0.479
F 0.714 0.792 0.024
F 0.793 0.007 0.817
F 0.792 0.338 0.699
F 0.633 0.661 0.693
F 0.444 0.083 0.897
F 0.985 0.744 0.762
F 0.178 0.343 0.616
F 0.408 0.998 0.596
F 0.156 0.437 0.892
F 0.301 0.651 0.465
F 0.988 0.709 0.158
F 0.662 0.902 0.225
F 0.521 0.240 0.233
F 0.592 0.557 0.309
F 0.023 0.305 0.449
F 0.420 0.007 0.403
F 0.156 0.373 0.108
F 0.612 0.464 0.546
F 0.088 0.942 0.485
F 0.329 0.807 0.278
F 0.189 0.144 0.288
F 0.505 0.412 0.834
F 0.399 0.342 0.424
F 0.221 0.515 0.286
F 0.133 0.062 0.029
F 0.906 0.105 0.195
F 0.969 0.773 0.366
F 0.453 0.643 0.120
F 0.429 0.053 0.106
F 0.762 0.459 0.105
F 0.791 0.083 0.405
Hg has 6 or 8 F at 2.23–2.61 Å (uncounted ones from 2.68); Ge has 5 or 6 F at 1.70–1.91 Å; Ru has 6 F at 1.81–1.99 Å; Pb has 6 or 7 F at 1.97–2.79 Å (uncounted ones from 2.54).
By those neighbours, no two Hg share an anion; no two Ge share an anion; no two Ru share an anion; the Pb polyhedra share corners with one another and form isolated groups and chains. All the bonds between cations and anions together form a three-dimensional network.

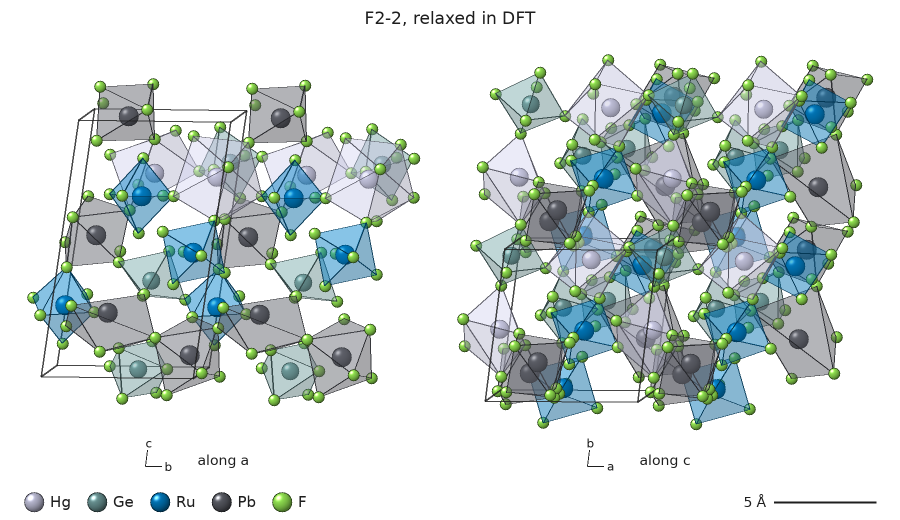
F2-2, relaxed in DFT, seen along a (left) and along c (right), with its conventional cell outlined. Polyhedra are drawn round Hg, Ge, Ru and Pb.

Volume 13.55 Å³/atom. Energy +4.1 meV/atom above DFT's lowest, where the learned potential had +1.6 above its own lowest of these.
On the final k-mesh, 3×3×2, the largest force is 0.028 eV/Å.
The gap is 0.47 eV, and direct to within 0.005 eV.
The valence top lies at k = (0.000, 0.000, 0.000) in the calculated cell's axes in the down spin, and is 70% Ru d and 24% F p. Its inverse masses along x, y and z are 0.03, 0.02 and 0.15 per electron mass.
The conduction bottom lies at k = (0.000, 0.000, 0.500) in the calculated cell's axes in the down spin, and is 70% Ru d and 25% F p. Its inverse masses along x, y and z are 0.12, 0.04 and 0.02 per electron mass.
The net moment's size is 8.00 μB for the 56 atoms, with F 0.00 to 0.19 and Ru 1.54 to 2.11 in the atoms' spheres.
The relaxation and the bands in r²SCAN+rVV10 took 207.05 CPU core-hours.
The density of states per eV and atom, smeared by 0.1 eV, against the energy in eV from the valence top. An orbital's share counts only what lies in the atoms' spheres. Energies with no states are left out. Columns: total, F p, Ru d, Hg d, Pb s, up, down.
-8.0: 0.13 0.07 0.03 0.01 0.01 0.05 0.08
-7.8: 0.18 0.10 0.04 0.00 0.01 0.13 0.06
-7.6: 0.28 0.15 0.05 0.01 0.02 0.13 0.15
-7.4: 0.34 0.16 0.07 0.01 0.02 0.24 0.10
-7.2: 0.44 0.22 0.08 0.03 0.01 0.25 0.19
-7.0: 0.40 0.21 0.06 0.03 0.00 0.24 0.17
-6.8: 0.53 0.27 0.08 0.04 0.00 0.37 0.16
-6.6: 0.60 0.33 0.05 0.06 0.00 0.31 0.29
-6.4: 0.58 0.32 0.03 0.07 0.00 0.26 0.32
-6.2: 0.60 0.33 0.03 0.08 0.00 0.27 0.33
-6.0: 0.69 0.37 0.04 0.10 0.00 0.32 0.37
-5.8: 0.63 0.34 0.03 0.11 0.00 0.28 0.35
-5.6: 0.67 0.34 0.03 0.14 0.00 0.28 0.39
-5.4: 0.73 0.40 0.03 0.13 0.00 0.34 0.39
-5.2: 0.75 0.47 0.02 0.09 0.00 0.37 0.38
-5.0: 0.76 0.51 0.01 0.06 0.00 0.39 0.38
-4.8: 0.85 0.58 0.01 0.06 0.00 0.45 0.40
-4.6: 0.91 0.64 0.01 0.06 0.00 0.48 0.44
-4.4: 1.03 0.74 0.01 0.05 0.00 0.52 0.51
-4.2: 1.11 0.82 0.01 0.04 0.00 0.59 0.52
-4.0: 1.12 0.85 0.01 0.04 0.00 0.58 0.55
-3.8: 1.27 0.98 0.01 0.04 0.00 0.70 0.57
-3.6: 1.41 1.11 0.01 0.04 0.00 0.72 0.69
-3.4: 1.62 1.29 0.01 0.04 0.00 0.81 0.81
-3.2: 1.71 1.38 0.01 0.05 0.00 0.83 0.89
-3.0: 1.51 1.22 0.01 0.05 0.00 0.69 0.82
-2.8: 1.26 1.00 0.00 0.06 0.00 0.55 0.71
-2.6: 1.15 0.91 0.00 0.07 0.00 0.51 0.64
-2.4: 0.57 0.43 0.00 0.05 0.01 0.25 0.32
-2.2: 0.19 0.13 0.00 0.01 0.03 0.10 0.10
-2.0: 0.32 0.26 0.00 0.00 0.01 0.16 0.16
-1.8: 0.12 0.07 0.03 0.00 0.00 0.09 0.02
-1.6: 0.17 0.07 0.08 0.00 0.00 0.17 0.00
-1.4: 0.25 0.10 0.12 0.00 0.00 0.25 0.00
-1.2: 0.21 0.08 0.10 0.00 0.00 0.21 0.00
-1.0: 0.02 0.01 0.01 0.00 0.00 0.02 0.00
-0.8: 0.06 0.02 0.04 0.00 0.00 0.06 0.00
-0.6: 0.02 0.01 0.01 0.00 0.00 0.02 0.00
-0.2: 0.01 0.00 0.01 0.00 0.00 0.00 0.01
0.0: 0.07 0.02 0.04 0.00 0.00 0.00 0.07
0.2: 0.01 0.00 0.01 0.00 0.00 0.00 0.01
0.4: 0.05 0.01 0.03 0.00 0.00 0.00 0.05
0.6: 0.14 0.04 0.09 0.00 0.00 0.00 0.14
0.8: 0.23 0.06 0.13 0.00 0.01 0.02 0.22
1.0: 0.36 0.10 0.19 0.00 0.03 0.06 0.30
1.2: 0.17 0.06 0.04 0.00 0.05 0.07 0.10
1.4: 0.10 0.04 0.01 0.00 0.04 0.03 0.07
1.6: 0.03 0.01 0.00 0.00 0.01 0.01 0.01
1.8: 0.11 0.05 0.00 0.00 0.05 0.06 0.05
2.0: 0.06 0.03 0.01 0.00 0.02 0.03 0.03
2.2: 0.04 0.01 0.01 0.00 0.00 0.04 0.00
2.4: 0.08 0.02 0.03 0.00 0.00 0.07 0.01
2.6: 0.11 0.03 0.03 0.00 0.00 0.05 0.05
2.8: 0.21 0.05 0.08 0.00 0.00 0.13 0.08
3.0: 0.23 0.07 0.11 0.00 0.01 0.19 0.04
3.2: 0.14 0.04 0.07 0.00 0.00 0.09 0.05
3.4: 0.09 0.03 0.04 0.00 0.00 0.05 0.04
3.6: 0.16 0.04 0.08 0.00 0.00 0.04 0.11
3.8: 0.18 0.05 0.09 0.00 0.00 0.04 0.14
4.0: 0.11 0.03 0.06 0.00 0.00 0.01 0.10
4.2: 0.07 0.02 0.03 0.00 0.00 0.00 0.07
4.4: 0.02 0.01 0.01 0.00 0.00 0.00 0.01
4.6: 0.07 0.02 0.00 0.00 0.00 0.05 0.03
4.8: 0.09 0.03 0.00 0.00 0.00 0.04 0.05
5.0: 0.01 0.00 0.00 0.00 0.00 0.00 0.01
5.6: 0.08 0.02 0.00 0.00 0.00 0.04 0.04
5.8: 0.20 0.05 0.00 0.00 0.00 0.10 0.10
6.0: 0.17 0.03 0.00 0.00 0.00 0.09 0.09

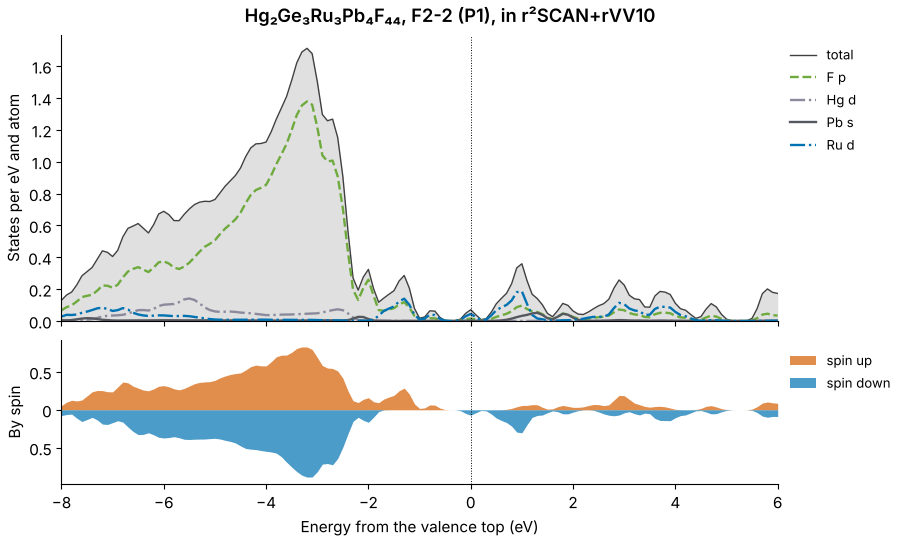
Density of states of F2-2, smeared by 0.1 eV. The gap on the k-mesh is 0.47 eV. The valence top has most weight on Ru d, and the conduction bottom on Ru d. No bands along a path were calculated for this cell of 56 atoms.

F3-1, one ordering of polymorph F3, has 56 atoms in the cell that was calculated.
Its relaxation, from the learned potential's structure, with the volume in Å³/atom, the pressure in GPa, the largest force in eV/Å and the energy in meV/atom above the last step's:
13.874 +3.06 0.817 +6.12
13.598 +3.65 0.836 +6.21
13.778 +1.09 0.328 +1.06
13.743 -0.19 0.224 +0.42
13.780 -0.35 0.198 +0.33
13.767 +0.02 0.070 +0.12
13.748 +0.10 0.048 +0.06
13.737 -0.04 0.042 +0.03
13.740 -0.10 0.047 +0.02
13.752 -0.01 0.030 0.00
Relaxed:
P1; a 5.289, b 9.738, c 15.430, α 90.9, β 93.6, γ 103.7
Hg 0.482 0.326 0.731
Hg 0.105 0.769 0.482
Ge 0.468 0.498 0.495
Ge 0.998 0.174 0.885
Ge 0.842 0.982 0.169
Ru 0.790 0.041 0.614
Ru 0.158 0.649 0.780
Ru 0.966 0.504 0.993
Pb 0.286 0.926 0.963
Pb 0.524 0.722 0.288
Pb 0.663 0.335 0.219
Pb 0.096 0.142 0.388
F 0.208 0.323 0.837
F 0.004 0.449 0.264
F 0.900 0.295 0.964
F 0.854 0.686 0.347
F 0.798 0.791 0.184
F 0.862 0.145 0.511
F 0.784 0.207 0.334
F 0.516 0.520 0.225
F 0.136 0.734 0.676
F 0.725 0.943 0.712
F 0.267 0.499 0.056
F 0.693 0.430 0.441
F 0.414 0.560 0.743
F 0.232 0.576 0.543
F 0.190 0.567 0.895
F 0.527 0.415 0.595
F 0.767 0.447 0.091
F 0.363 0.575 0.393
F 0.537 0.142 0.638
F 0.419 0.803 0.825
F 0.234 0.719 0.201
F 0.385 0.221 0.140
F 0.125 0.055 0.821
F 0.096 0.022 0.258
F 0.901 0.486 0.741
F 0.044 0.190 0.671
F 0.865 0.170 0.161
F 0.608 0.965 0.250
F 0.375 0.840 0.379
F 0.350 0.281 0.308
F 0.731 0.195 0.812
F 0.915 0.735 0.825
F 0.583 0.944 0.086
F 0.898 0.935 0.409
F 0.258 0.169 0.966
F 0.537 0.901 0.554
F 0.784 0.028 0.933
F 0.046 0.947 0.588
F 0.076 0.977 0.093
F 0.389 0.097 0.458
F 0.709 0.660 0.527
F 0.675 0.498 0.918
F 0.198 0.345 0.463
F 0.004 0.699 0.020
Hg has 7 F at 2.21–2.52 Å; Ge has 6 F at 1.73–1.87 Å; Ru has 6 F at 1.82–2.02 Å; Pb has 6 or 7 F at 1.95–2.74 Å (uncounted ones from 2.40).
By those neighbours, no two Hg share an anion; no two Ge share an anion; the Ru polyhedra share corners with one another and form isolated groups; the Pb polyhedra share corners with one another and form isolated groups and chains. All the bonds between cations and anions together form a three-dimensional network.

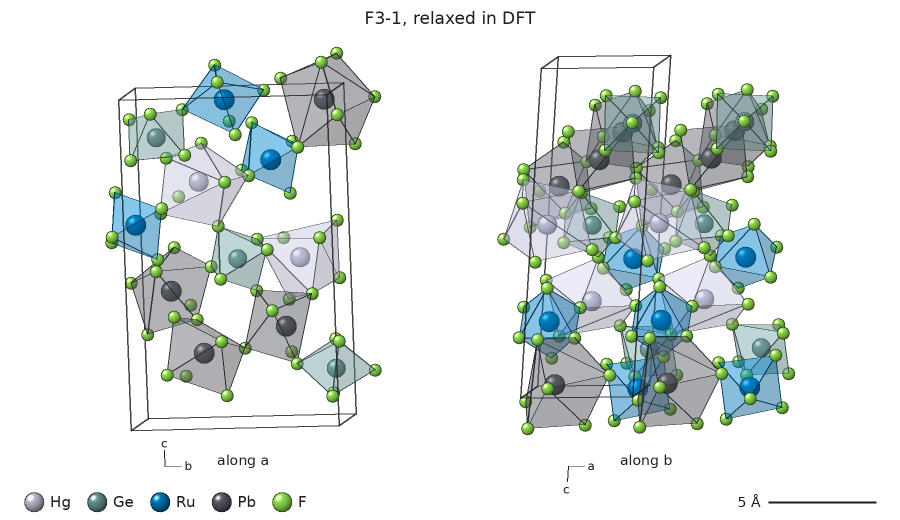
F3-1, relaxed in DFT, seen along a (left) and along b (right), with its conventional cell outlined. Polyhedra are drawn round Hg, Ge, Ru and Pb.

Volume 13.75 Å³/atom. Energy +8.2 meV/atom above DFT's lowest, where the learned potential had +5.1 above its own lowest of these.
On the final k-mesh, 5×3×2, the largest force is 0.033 eV/Å.
The gap is 0.33 eV, and the smallest direct one 0.33 eV.
The valence top lies at k = (0.400, 0.333, 0.500) in the calculated cell's axes in the down spin, and is 75% Ru d and 24% F p. Its inverse masses along x, y and z are 0.01, 0.02 and 0.00 per electron mass.
The conduction bottom lies at k = (0.000, 0.000, 0.500) in the calculated cell's axes in the down spin, and is 49% Ru d, 31% F p and 13% Pb s. Its inverse masses along x, y and z are 0.38, 0.36 and 0.04 per electron mass.
The net moment's size is 8.00 μB for the 56 atoms, with F 0.00 to 0.20 and Ru 1.61 to 2.11 in the atoms' spheres.
The relaxation and the bands in r²SCAN+rVV10 took 145.6 CPU core-hours.
The density of states per eV and atom, smeared by 0.1 eV, against the energy in eV from the valence top. An orbital's share counts only what lies in the atoms' spheres. Energies with no states are left out. Columns: total, F p, Ru d, Hg d, up, down.
-8.0: 0.27 0.13 0.05 0.01 0.13 0.13
-7.8: 0.21 0.10 0.04 0.01 0.09 0.12
-7.6: 0.18 0.09 0.04 0.01 0.08 0.10
-7.4: 0.38 0.19 0.08 0.02 0.29 0.09
-7.2: 0.55 0.28 0.09 0.05 0.36 0.19
-7.0: 0.48 0.26 0.04 0.06 0.26 0.22
-6.8: 0.51 0.30 0.03 0.04 0.26 0.26
-6.6: 0.54 0.31 0.03 0.06 0.26 0.29
-6.4: 0.65 0.34 0.05 0.09 0.31 0.35
-6.2: 0.68 0.34 0.06 0.11 0.31 0.37
-6.0: 0.68 0.34 0.04 0.14 0.34 0.34
-5.8: 0.67 0.34 0.03 0.13 0.33 0.34
-5.6: 0.70 0.40 0.02 0.10 0.32 0.38
-5.4: 0.74 0.45 0.02 0.08 0.35 0.39
-5.2: 0.77 0.50 0.02 0.06 0.37 0.39
-5.0: 0.80 0.54 0.01 0.05 0.41 0.39
-4.8: 0.91 0.63 0.01 0.06 0.48 0.43
-4.6: 0.96 0.68 0.01 0.06 0.49 0.47
-4.4: 1.05 0.77 0.01 0.05 0.55 0.51
-4.2: 1.23 0.94 0.01 0.04 0.66 0.57
-4.0: 1.31 1.02 0.01 0.04 0.69 0.63
-3.8: 1.51 1.20 0.01 0.04 0.81 0.71
-3.6: 1.62 1.29 0.01 0.05 0.84 0.78
-3.4: 1.58 1.26 0.01 0.06 0.74 0.83
-3.2: 1.58 1.27 0.00 0.06 0.68 0.90
-3.0: 1.42 1.16 0.00 0.04 0.62 0.80
-2.8: 0.97 0.80 0.00 0.03 0.43 0.53
-2.6: 0.65 0.53 0.00 0.01 0.32 0.33
-2.4: 0.39 0.29 0.00 0.02 0.19 0.21
-2.2: 0.16 0.10 0.00 0.04 0.07 0.09
-2.0: 0.08 0.03 0.03 0.00 0.07 0.01
-1.8: 0.25 0.10 0.12 0.00 0.25 0.00
-1.6: 0.20 0.09 0.09 0.00 0.20 0.00
-1.4: 0.02 0.01 0.01 0.00 0.02 0.00
-1.2: 0.01 0.00 0.01 0.00 0.01 0.00
-1.0: 0.14 0.05 0.08 0.00 0.14 0.00
-0.8: 0.11 0.04 0.06 0.00 0.11 0.00
-0.2: 0.01 0.00 0.01 0.00 0.00 0.01
0.0: 0.07 0.02 0.05 0.00 0.00 0.07
0.2: 0.05 0.01 0.03 0.00 0.00 0.04
0.4: 0.25 0.06 0.16 0.00 0.01 0.24
0.6: 0.28 0.07 0.16 0.00 0.02 0.26
0.8: 0.07 0.03 0.01 0.00 0.02 0.05
1.0: 0.02 0.01 0.00 0.00 0.01 0.01
1.2: 0.15 0.05 0.05 0.00 0.04 0.11
1.4: 0.18 0.06 0.07 0.00 0.05 0.13
1.6: 0.15 0.05 0.03 0.00 0.10 0.05
1.8: 0.13 0.04 0.02 0.00 0.08 0.04
2.0: 0.17 0.05 0.03 0.00 0.05 0.12
2.2: 0.10 0.03 0.03 0.00 0.07 0.03
2.4: 0.07 0.02 0.03 0.00 0.06 0.00
2.6: 0.13 0.04 0.05 0.00 0.08 0.05
2.8: 0.16 0.05 0.08 0.00 0.11 0.05
3.0: 0.12 0.03 0.06 0.00 0.06 0.07
3.2: 0.08 0.02 0.03 0.00 0.06 0.02
3.4: 0.15 0.04 0.07 0.00 0.06 0.10
3.6: 0.22 0.06 0.11 0.00 0.08 0.14
3.8: 0.10 0.03 0.05 0.00 0.02 0.09
4.0: 0.06 0.02 0.03 0.00 0.00 0.06
4.2: 0.06 0.02 0.03 0.00 0.00 0.06
4.4: 0.02 0.00 0.00 0.00 0.01 0.01
4.6: 0.07 0.01 0.00 0.00 0.03 0.03
4.8: 0.09 0.02 0.00 0.00 0.04 0.05
5.0: 0.06 0.01 0.00 0.00 0.03 0.03
5.2: 0.06 0.01 0.00 0.00 0.03 0.03
5.4: 0.13 0.02 0.00 0.00 0.07 0.06
5.6: 0.13 0.03 0.00 0.00 0.06 0.07
5.8: 0.14 0.04 0.00 0.00 0.07 0.07
6.0: 0.11 0.03 0.00 0.00 0.06 0.05

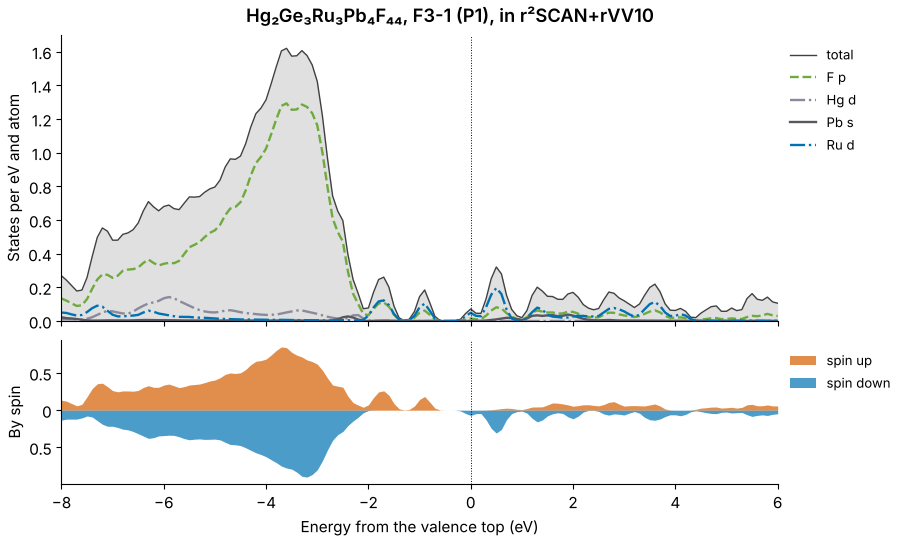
Density of states of F3-1, smeared by 0.1 eV. The gap on the k-mesh is 0.33 eV. The valence top has most weight on Ru d, and the conduction bottom on Ru d. No bands along a path were calculated for this cell of 56 atoms.

F3-12, an ordering of polymorph F3, has 56 atoms in the cell that was calculated.
Relaxed:
P1; a 5.312, b 10.037, c 15.243, α 90.4, β 95.6, γ 104.5
Hg 0.131 0.776 0.471
Hg 0.189 0.890 0.951
Ge 0.458 0.506 0.493
Ge 0.999 0.170 0.913
Ge 0.956 0.506 0.995
Ru 0.819 0.029 0.612
Ru 0.217 0.655 0.790
Ru 0.513 0.692 0.289
Pb 0.777 0.996 0.137
Pb 0.540 0.335 0.747
Pb 0.638 0.335 0.210
Pb 0.107 0.155 0.383
F 0.180 0.283 0.838
F 0.978 0.447 0.261
F 0.012 0.324 0.982
F 0.832 0.677 0.349
F 0.721 0.796 0.205
F 0.908 0.141 0.513
F 0.779 0.208 0.331
F 0.525 0.532 0.216
F 0.231 0.746 0.687
F 0.731 0.921 0.705
F 0.239 0.542 0.065
F 0.673 0.439 0.440
F 0.483 0.570 0.762
F 0.219 0.591 0.533
F 0.200 0.557 0.901
F 0.500 0.433 0.597
F 0.737 0.446 0.076
F 0.337 0.581 0.381
F 0.596 0.137 0.639
F 0.457 0.803 0.854
F 0.212 0.701 0.224
F 0.329 0.245 0.131
F 0.994 0.011 0.854
F 0.050 0.050 0.255
F 0.974 0.498 0.734
F 0.090 0.154 0.680
F 0.845 0.215 0.140
F 0.496 0.023 0.208
F 0.479 0.839 0.360
F 0.355 0.299 0.305
F 0.704 0.179 0.849
F 0.961 0.737 0.824
F 0.500 0.857 0.049
F 0.984 0.941 0.408
F 0.287 0.146 0.973
F 0.553 0.909 0.539
F 0.795 0.071 0.991
F 0.058 0.929 0.586
F 0.068 0.929 0.091
F 0.422 0.138 0.459
F 0.697 0.666 0.519
F 0.715 0.453 0.904
F 0.181 0.362 0.457
F 0.919 0.677 0.995
Hg has 7 F at 2.19–2.59 Å; Ge has 6 F at 1.71–2.01 Å; Ru has 6 F at 1.82–1.96 Å; Pb has 5 to 8 F at 1.95–2.71 Å (uncounted ones from 2.39).
By those neighbours, no two Hg share an anion; the Ge polyhedra share corners with one another and form isolated groups; no two Ru share an anion; the Pb polyhedra share corners with one another and form isolated groups and chains. All the bonds between cations and anions together form a three-dimensional network.
Volume 13.98 Å³/atom. Energy +14.4 meV/atom above DFT's lowest, where the learned potential had +9.6 above its own lowest of these.
On the final k-mesh, 7×4×3, the largest force is 0.021 eV/Å.
It is a metal, with 0.115 states per eV and atom at the Fermi level (0.001 up and 0.114 down), whose weight in the atoms' spheres is 71% Ru d and 25% F p.
The net moment's size is 8.00 μB for the 56 atoms, with F 0.00 to 0.22 and Ru 1.73 to 2.12 in the atoms' spheres.
The relaxation and the bands in r²SCAN+rVV10 took 258.03 CPU core-hours.

F3-3, an ordering of polymorph F3, has 56 atoms in the cell that was calculated.
Its relaxation, from the learned potential's structure, with the volume in Å³/atom, the pressure in GPa, the largest force in eV/Å and the energy in meV/atom above the last step's:
13.952 +3.03 0.839 +6.64
13.674 +3.59 0.830 +6.56
13.692 +0.43 0.269 +1.06
13.867 -0.35 0.209 +0.85
13.857 -0.14 0.183 +0.73
13.729 -0.20 0.136 +0.34
13.556 +0.25 0.515 +2.28
13.620 +0.35 0.150 +0.94
13.650 +0.15 0.300 +0.41
13.670 +0.14 0.098 +0.32
13.694 +0.05 0.080 +0.12
13.697 +0.05 0.090 +0.15
13.705 +0.05 0.046 +0.03
13.711 +0.02 0.041 +0.04
13.710 -0.04 0.013 0.00
Relaxed:
P1; a 5.304, b 9.744, c 15.411, α 92.3, β 93.7, γ 104.6
Hg 0.099 0.766 0.476
Hg 0.286 0.936 0.965
Ge 0.458 0.501 0.494
Ge 0.982 0.163 0.896
Ge 0.820 0.970 0.161
Ru 0.794 0.033 0.611
Ru 0.192 0.669 0.787
Ru 0.984 0.512 0.992
Pb 0.513 0.337 0.739
Pb 0.522 0.722 0.287
Pb 0.659 0.332 0.215
Pb 0.091 0.142 0.383
F 0.178 0.306 0.842
F 0.010 0.439 0.259
F 0.910 0.300 0.973
F 0.846 0.680 0.345
F 0.799 0.785 0.185
F 0.868 0.143 0.512
F 0.778 0.203 0.328
F 0.517 0.517 0.225
F 0.191 0.770 0.690
F 0.728 0.928 0.706
F 0.286 0.516 0.057
F 0.678 0.431 0.439
F 0.460 0.592 0.749
F 0.229 0.582 0.545
F 0.208 0.564 0.892
F 0.502 0.414 0.592
F 0.784 0.465 0.090
F 0.360 0.583 0.394
F 0.546 0.133 0.639
F 0.435 0.823 0.850
F 0.222 0.705 0.201
F 0.364 0.232 0.134
F 0.088 0.029 0.836
F 0.078 0.027 0.251
F 0.951 0.507 0.731
F 0.051 0.178 0.675
F 0.821 0.155 0.148
F 0.588 0.958 0.243
F 0.364 0.844 0.374
F 0.354 0.279 0.306
F 0.710 0.173 0.823
F 0.932 0.737 0.832
F 0.553 0.905 0.081
F 0.888 0.934 0.400
F 0.259 0.166 0.972
F 0.537 0.896 0.546
F 0.765 0.034 0.953
F 0.049 0.941 0.582
F 0.062 0.970 0.089
F 0.381 0.104 0.458
F 0.712 0.660 0.529
F 0.694 0.491 0.911
F 0.178 0.351 0.456
F 0.029 0.711 0.011
Hg has 7 F at 2.21–2.50 Å; Ge has 6 F at 1.74–1.88 Å; Ru has 6 F at 1.82–2.01 Å; Pb has 6 or 7 F at 1.95–2.65 Å (uncounted ones from 2.37).
By those neighbours, no two Hg share an anion; no two Ge share an anion; the Ru polyhedra share corners with one another and form isolated groups; the Pb polyhedra share corners with one another and form isolated groups and chains. All the bonds between cations and anions together form a three-dimensional network.

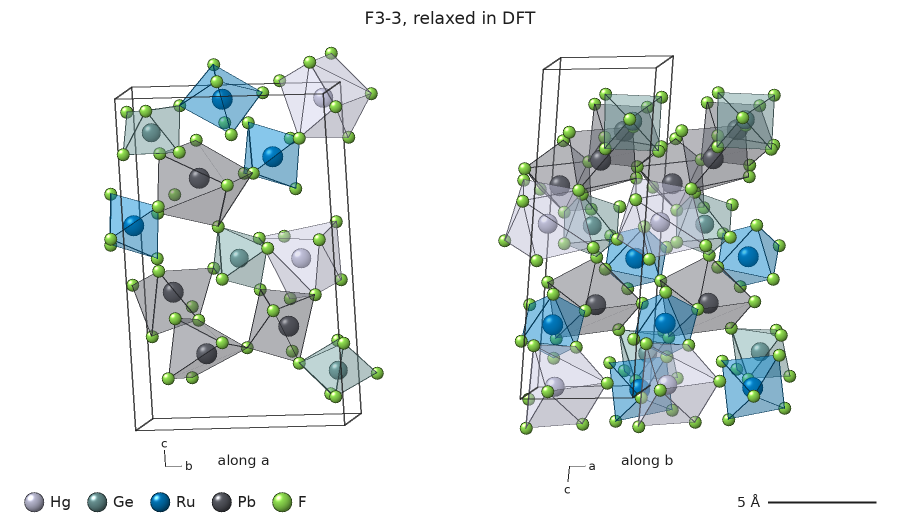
F3-3, relaxed in DFT, seen along a (left) and along b (right), with its conventional cell outlined. Polyhedra are drawn round Hg, Ge, Ru and Pb.

Volume 13.71 Å³/atom. Energy +9.4 meV/atom above DFT's lowest, where the learned potential had +6.1 above its own lowest of these.
On the final k-mesh, 5×3×2, the largest force is 0.019 eV/Å.
The gap is 0.34 eV, and direct to within 0.005 eV.
The valence top lies at k = (-0.400, 0.333, 0.000) in the calculated cell's axes in the down spin, and is 74% Ru d and 24% F p. Its inverse masses along x, y and z are 0.01, 0.01 and 0.00 per electron mass.
The conduction bottom lies at k = (0.000, 0.000, 0.000) in the calculated cell's axes in the down spin, and is 65% Ru d, 27% F p and 4% Pb s. Its inverse masses along x, y and z are 0.14, 0.13 and 0.16 per electron mass.
The net moment's size is 8.00 μB for the 56 atoms, with F 0.00 to 0.21 and Ru 1.63 to 2.12 in the atoms' spheres.
The relaxation and the bands in r²SCAN+rVV10 took 14901 s on 60 CPU cores (Intel(R) Xeon(R) Processor).
The density of states per eV and atom, smeared by 0.1 eV, against the energy in eV from the valence top. An orbital's share counts only what lies in the atoms' spheres. Energies with no states are left out. Columns: total, F p, Ru d, Hg d, up, down.
-8.0: 0.22 0.11 0.04 0.00 0.12 0.10
-7.8: 0.19 0.10 0.04 0.00 0.11 0.09
-7.6: 0.21 0.11 0.05 0.01 0.10 0.11
-7.4: 0.33 0.17 0.07 0.01 0.22 0.10
-7.2: 0.47 0.23 0.10 0.02 0.33 0.14
-7.0: 0.42 0.22 0.06 0.04 0.25 0.17
-6.8: 0.53 0.30 0.03 0.06 0.27 0.26
-6.6: 0.64 0.37 0.03 0.06 0.32 0.33
-6.4: 0.56 0.31 0.04 0.07 0.25 0.31
-6.2: 0.67 0.35 0.05 0.10 0.31 0.37
-6.0: 0.71 0.36 0.04 0.14 0.33 0.38
-5.8: 0.70 0.36 0.03 0.15 0.35 0.35
-5.6: 0.67 0.37 0.02 0.12 0.32 0.35
-5.4: 0.75 0.44 0.02 0.10 0.35 0.40
-5.2: 0.77 0.49 0.02 0.07 0.37 0.40
-5.0: 0.78 0.52 0.02 0.05 0.39 0.39
-4.8: 0.86 0.59 0.01 0.06 0.46 0.40
-4.6: 0.95 0.66 0.01 0.06 0.48 0.47
-4.4: 0.98 0.71 0.01 0.05 0.53 0.45
-4.2: 1.19 0.90 0.01 0.04 0.64 0.55
-4.0: 1.29 1.00 0.01 0.04 0.68 0.61
-3.8: 1.44 1.14 0.01 0.04 0.74 0.70
-3.6: 1.55 1.24 0.01 0.04 0.80 0.75
-3.4: 1.54 1.24 0.01 0.05 0.72 0.83
-3.2: 1.50 1.21 0.01 0.05 0.66 0.84
-3.0: 1.43 1.15 0.00 0.05 0.63 0.79
-2.8: 1.22 0.99 0.00 0.05 0.55 0.66
-2.6: 0.68 0.54 0.00 0.04 0.33 0.35
-2.4: 0.63 0.50 0.00 0.02 0.31 0.32
-2.2: 0.33 0.24 0.00 0.03 0.15 0.18
-2.0: 0.10 0.05 0.02 0.02 0.06 0.03
-1.8: 0.23 0.10 0.11 0.00 0.23 0.00
-1.6: 0.24 0.10 0.11 0.00 0.24 0.00
-1.4: 0.03 0.01 0.02 0.00 0.03 0.00
-1.2: 0.02 0.01 0.01 0.00 0.02 0.00
-1.0: 0.17 0.06 0.10 0.00 0.17 0.00
-0.8: 0.07 0.02 0.04 0.00 0.07 0.00
-0.2: 0.01 0.00 0.01 0.00 0.00 0.01
0.0: 0.07 0.01 0.05 0.00 0.00 0.07
0.2: 0.04 0.01 0.02 0.00 0.00 0.04
0.4: 0.21 0.05 0.13 0.00 0.00 0.20
0.6: 0.29 0.08 0.17 0.00 0.02 0.27
0.8: 0.11 0.04 0.04 0.00 0.03 0.08
1.0: 0.03 0.01 0.01 0.00 0.01 0.02
1.2: 0.15 0.05 0.06 0.00 0.03 0.12
1.4: 0.15 0.05 0.05 0.00 0.04 0.11
1.6: 0.11 0.04 0.01 0.00 0.06 0.04
1.8: 0.11 0.04 0.02 0.00 0.08 0.04
2.0: 0.15 0.06 0.02 0.00 0.08 0.08
2.2: 0.10 0.03 0.02 0.00 0.06 0.04
2.4: 0.13 0.04 0.04 0.00 0.09 0.04
2.6: 0.17 0.05 0.07 0.00 0.14 0.03
2.8: 0.15 0.04 0.06 0.00 0.09 0.05
3.0: 0.15 0.04 0.07 0.00 0.07 0.08
3.2: 0.07 0.02 0.03 0.00 0.02 0.05
3.4: 0.19 0.05 0.09 0.00 0.10 0.09
3.6: 0.18 0.05 0.09 0.00 0.06 0.12
3.8: 0.11 0.03 0.05 0.00 0.00 0.11
4.0: 0.08 0.02 0.04 0.00 0.00 0.08
4.2: 0.02 0.01 0.01 0.00 0.00 0.02
4.8: 0.04 0.01 0.00 0.00 0.03 0.01
5.0: 0.09 0.02 0.00 0.00 0.05 0.05
5.2: 0.05 0.01 0.00 0.00 0.02 0.03
5.4: 0.13 0.03 0.00 0.00 0.07 0.06
5.6: 0.20 0.05 0.00 0.00 0.10 0.10
5.8: 0.17 0.04 0.00 0.00 0.08 0.08
6.0: 0.11 0.03 0.00 0.00 0.05 0.06
6.2: 0.07 0.02 0.00 0.00 0.03 0.03
6.4: 0.04 0.01 0.00 0.00 0.02 0.02
6.6: 0.06 0.01 0.00 0.00 0.03 0.03
6.8: 0.10 0.02 0.00 0.00 0.05 0.05
7.0: 0.02 0.00 0.00 0.00 0.01 0.01
7.4: 0.08 0.01 0.00 0.00 0.05 0.04
7.6: 0.12 0.02 0.00 0.00 0.06 0.06
7.8: 0.15 0.02 0.00 0.00 0.08 0.07
8.0: 0.13 0.02 0.00 0.00 0.07 0.06
8.2: 0.17 0.02 0.00 0.00 0.09 0.09
8.4: 0.19 0.03 0.00 0.00 0.09 0.10
8.6: 0.20 0.03 0.00 0.00 0.11 0.09
8.8: 0.23 0.03 0.00 0.00 0.11 0.12
9.0: 0.26 0.04 0.00 0.00 0.13 0.13
9.2: 0.22 0.03 0.00 0.00 0.11 0.12
9.4: 0.21 0.03 0.00 0.00 0.11 0.10
9.6: 0.21 0.03 0.00 0.00 0.11 0.11
9.8: 0.21 0.03 0.00 0.00 0.11 0.10
10.0: 0.21 0.03 0.00 0.00 0.10 0.11
10.2: 0.22 0.03 0.00 0.00 0.12 0.11
10.4: 0.26 0.03 0.00 0.00 0.13 0.13
10.6: 0.19 0.03 0.00 0.00 0.09 0.10
10.8: 0.19 0.03 0.00 0.00 0.10 0.09
11.0: 0.23 0.03 0.00 0.00 0.12 0.12
11.2: 0.28 0.04 0.00 0.00 0.14 0.14
11.4: 0.29 0.04 0.00 0.00 0.14 0.14
11.6: 0.30 0.04 0.00 0.00 0.15 0.15
11.8: 0.32 0.05 0.00 0.00 0.17 0.16
12.0: 0.34 0.05 0.00 0.00 0.17 0.17
12.2: 0.35 0.05 0.00 0.00 0.17 0.18
12.4: 0.36 0.05 0.00 0.00 0.18 0.18
12.6: 0.33 0.05 0.00 0.00 0.17 0.17
12.8: 0.34 0.05 0.00 0.00 0.17 0.17
13.0: 0.31 0.04 0.00 0.00 0.15 0.15

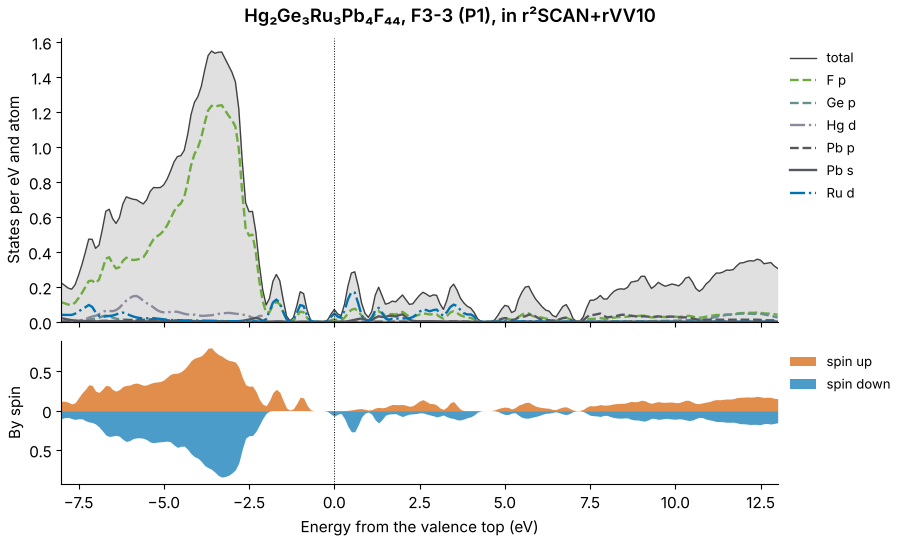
Density of states of F3-3, smeared by 0.1 eV. The gap on the k-mesh is 0.34 eV. The valence top has most weight on Ru d, and the conduction bottom on Ru d. No bands along a path were calculated for this cell of 56 atoms.

F3-50, an ordering of polymorph F3, has 56 atoms in the cell that was calculated.
Relaxed:
P1; a 5.162, b 9.592, c 16.037, α 90.4, β 94.0, γ 105.4
Hg 0.117 0.836 0.462
Hg 0.315 0.928 0.970
Ge 0.981 0.149 0.905
Ge 0.787 0.976 0.170
Ge 0.127 0.155 0.363
Ru 0.772 0.048 0.620
Ru 0.208 0.679 0.778
Ru 0.502 0.669 0.295
Pb 0.485 0.500 0.494
Pb 0.965 0.514 0.989
Pb 0.507 0.324 0.750
Pb 0.674 0.311 0.205
F 0.161 0.303 0.849
F 0.059 0.415 0.211
F 0.913 0.280 0.979
F 0.814 0.668 0.365
F 0.757 0.805 0.225
F 0.757 0.194 0.547
F 0.877 0.245 0.326
F 0.606 0.526 0.225
F 0.199 0.774 0.681
F 0.779 0.904 0.695
F 0.319 0.551 0.052
F 0.752 0.416 0.446
F 0.477 0.598 0.743
F 0.217 0.609 0.523
F 0.233 0.580 0.883
F 0.464 0.402 0.609
F 0.716 0.437 0.083
F 0.298 0.527 0.367
F 0.492 0.092 0.675
F 0.449 0.836 0.835
F 0.221 0.688 0.225
F 0.329 0.225 0.143
F 0.089 0.024 0.844
F 0.060 0.052 0.259
F 0.962 0.509 0.731
F 0.018 0.188 0.691
F 0.819 0.154 0.126
F 0.562 0.026 0.235
F 0.431 0.808 0.371
F 0.391 0.282 0.311
F 0.681 0.150 0.842
F 0.934 0.739 0.820
F 0.523 0.883 0.095
F 0.877 0.016 0.406
F 0.277 0.156 0.975
F 0.523 0.914 0.548
F 0.783 0.005 0.964
F 0.057 0.007 0.567
F 0.042 0.944 0.115
F 0.362 0.061 0.400
F 0.773 0.697 0.530
F 0.681 0.466 0.893
F 0.201 0.277 0.454
F 0.980 0.734 0.992
Hg has 6 or 8 F at 2.22–2.57 Å; Ge has 6 F at 1.73–1.93 Å; Ru has 6 F at 1.81–2.00 Å; Pb has 6 to 8 F at 1.95–2.67 Å (uncounted ones from 2.69).
By those neighbours, no two Hg share an anion; the Ge polyhedra share corners with one another and form isolated groups; no two Ru share an anion; the Pb polyhedra share corners with one another and form isolated groups. All the bonds between cations and anions together form a three-dimensional network.
Volume 13.63 Å³/atom. Energy +15.9 meV/atom above DFT's lowest, where the learned potential had +14.1 above its own lowest of these.
On the final k-mesh, 5×3×2, the largest force is 0.035 eV/Å.
The gap is 0.38 eV, and direct to within 0.005 eV.
The valence top lies at k = (0.000, 0.333, 0.000) in the calculated cell's axes in the down spin, and is 74% Ru d and 22% F p. Its inverse masses along x, y and z are 0.03, 0.02 and 0.01 per electron mass.
The conduction bottom lies at k = (0.000, 0.000, 0.000) in the calculated cell's axes in the down spin, and is 68% Ru d and 26% F p. Its inverse masses along x, y and z are 0.22, 0.03 and 0.07 per electron mass.
The net moment's size is 8.00 μB for the 56 atoms, with F 0.00 to 0.22 and Ru 1.50 to 2.11 in the atoms' spheres.
The relaxation and the bands in r²SCAN+rVV10 took 6101 s on 60 CPU cores (Intel(R) Xeon(R) Processor), not counting earlier runs of it.

F4-1, an ordered state, has 56 atoms in the cell that was calculated.
Relaxed:
P1; a 6.973, b 8.601, c 14.527, α 81.6, β 87.3, γ 73.7
Hg 0.228 0.643 0.569
Hg 0.008 0.090 0.936
Ge 0.396 0.901 0.757
Ge 0.383 0.179 0.548
Ge 0.480 0.070 0.251
Ru 0.478 0.589 0.950
Ru 0.036 0.343 0.157
Ru 0.656 0.664 0.348
Pb 0.915 0.073 0.490
Pb 0.577 0.298 0.756
Pb 0.119 0.830 0.151
Pb 0.952 0.617 0.833
F 0.643 0.764 0.749
F 0.396 0.817 0.886
F 0.400 0.970 0.631
F 0.011 0.598 0.694
F 0.779 0.467 0.156
F 0.897 0.083 0.353
F 0.891 0.661 0.282
F 0.068 0.329 0.283
F 0.326 0.214 0.154
F 0.843 0.308 0.507
F 0.848 0.284 0.708
F 0.277 0.996 0.278
F 0.933 0.850 0.840
F 0.657 0.999 0.170
F 0.202 0.579 0.935
F 0.232 0.009 0.038
F 0.786 0.633 0.459
F 0.040 0.812 0.473
F 0.036 0.344 0.029
F 0.475 0.501 0.644
F 0.955 0.152 0.169
F 0.598 0.053 0.491
F 0.498 0.225 0.306
F 0.171 0.044 0.781
F 0.738 0.629 0.956
F 0.376 0.360 0.476
F 0.571 0.510 0.832
F 0.710 0.176 0.885
F 0.132 0.528 0.137
F 0.974 0.965 0.621
F 0.578 0.191 0.624
F 0.682 0.450 0.347
F 0.557 0.383 0.010
F 0.525 0.043 0.785
F 0.621 0.907 0.343
F 0.298 0.354 0.804
F 0.515 0.719 0.236
F 0.933 0.872 0.030
F 0.414 0.692 0.415
F 0.282 0.752 0.735
F 0.399 0.680 0.062
F 0.951 0.382 0.860
F 0.197 0.270 0.622
F 0.233 0.101 0.477
Hg has 3 or 4 F at 2.06–2.51 Å (uncounted ones from 2.52); Ge has 5 or 6 F at 1.69–1.98 Å; Ru has 6 F at 1.80–2.03 Å; Pb has 3 to 7 F at 1.96–2.44 Å (uncounted ones from 2.45).
By those neighbours, no two Hg share an anion; the Ge polyhedra share corners with one another and form isolated groups; no two Ru share an anion; no two Pb share an anion. All the bonds between cations and anions together form isolated groups and sheets.
Volume 14.78 Å³/atom. Energy +60.4 meV/atom above DFT's lowest, where the learned potential had +52.4 above its own lowest of these.
On the final k-mesh, 4×3×2, the largest force is 0.042 eV/Å.
The gap is 0.44 eV, and direct to within 0.005 eV.
The valence top lies at k = (0.000, 0.000, 0.500) in the calculated cell's axes in the down spin, and is 73% Ru d and 25% F p. Its inverse masses along x, y and z are 0.45, 0.01 and 0.01 per electron mass.
The conduction bottom lies at k = (0.000, 0.000, 0.000) in the calculated cell's axes in the down spin, and is 44% F p, 36% Pb s, 6% Ru d and 4% F s. Its inverse masses along x, y and z are 1.45, 0.73 and 0.01 per electron mass.
The net moment's size is 8.00 μB for the 56 atoms, with F -0.01 to 0.20 and Ru 1.53 to 2.09 in the atoms' spheres.
The relaxation and the bands in r²SCAN+rVV10 took 252.98 CPU core-hours.

F4-2, an ordered state, has 56 atoms in the cell that was calculated.
Relaxed:
P1; a 6.706, b 9.006, c 15.420, α 90.5, β 97.6, γ 93.6
Hg 0.822 0.569 0.649
Hg 0.033 0.981 0.992
Ge 0.540 0.125 0.724
Ge 0.402 0.807 0.888
Ge 0.013 0.421 0.885
Ru 0.517 0.321 0.942
Ru 0.942 0.645 0.170
Ru 0.429 0.274 0.249
Pb 0.055 0.939 0.486
Pb 0.564 0.846 0.542
Pb 0.921 0.153 0.236
Pb 0.415 0.827 0.215
F 0.287 0.099 0.701
F 0.493 0.184 0.841
F 0.590 0.064 0.616
F 0.996 0.570 0.816
F 0.222 0.614 0.164
F 0.029 0.028 0.358
F 0.215 0.306 0.163
F 0.963 0.580 0.282
F 0.662 0.689 0.168
F 0.024 0.731 0.443
F 0.258 0.700 0.952
F 0.684 0.954 0.244
F 0.974 0.241 0.848
F 0.351 0.901 0.093
F 0.732 0.432 0.885
F 0.174 0.944 0.887
F 0.265 0.309 0.333
F 0.026 0.427 0.648
F 0.925 0.718 0.056
F 0.605 0.713 0.663
F 0.067 0.837 0.215
F 0.363 0.958 0.450
F 0.429 0.737 0.331
F 0.692 0.998 0.775
F 0.319 0.205 0.988
F 0.593 0.641 0.494
F 0.288 0.422 0.871
F 0.550 0.948 0.945
F 0.856 0.453 0.133
F 0.087 0.141 0.539
F 0.284 0.840 0.590
F 0.529 0.466 0.251
F 0.524 0.464 0.025
F 0.332 0.816 0.778
F 0.319 0.067 0.246
F 0.593 0.687 0.885
F 0.580 0.223 0.160
F 0.909 0.027 0.098
F 0.646 0.227 0.331
F 0.639 0.302 0.711
F 0.727 0.221 0.997
F 0.062 0.442 0.995
F 0.882 0.859 0.595
F 0.729 0.956 0.450
Hg has 2 F at 1.93–2.04 Å; Ge has 5 F at 1.69–2.02 Å; Ru has 6 F at 1.80–2.03 Å; Pb has 6 or 7 F at 1.97–2.71 Å.
By those neighbours, no two Hg share an anion; no two Ge share an anion; no two Ru share an anion; the Pb polyhedra share corners and edges with one another and form chains. All the bonds between cations and anions together form chains.
Volume 16.45 Å³/atom. Energy +74.4 meV/atom above DFT's lowest, where the learned potential had +57.5 above its own lowest of these.
On the final k-mesh, 5×4×2, the largest force is 0.035 eV/Å.
It is a metal, with 0.096 states per eV and atom at the Fermi level (0.000 up and 0.096 down), whose weight in the atoms' spheres is 68% Ru d and 27% F p.
The net moment's size is 8.00 μB for the 56 atoms, with F -0.01 to 0.21 and Ru 1.73 to 2.09 in the atoms' spheres.
The relaxation and the bands in r²SCAN+rVV10 took 12808 s on 60 CPU cores (Intel(R) Xeon(R) Processor), not counting earlier runs of it.

S100, an ordered state, has 56 atoms in the cell that was calculated.
Its relaxation, from the learned potential's structure, with the volume in Å³/atom, the pressure in GPa, the largest force in eV/Å and the energy in meV/atom above the last step's:
14.894 +2.86 0.841 +12.12
14.598 +3.23 0.860 +11.84
14.754 -0.32 0.200 +6.93
14.885 -0.44 0.135 +6.38
14.734 +0.09 0.078 +5.90
14.628 +0.16 0.102 +5.89
14.656 -0.04 0.078 +5.68
14.668 -0.06 0.061 +5.63
14.659 +0.04 0.098 +5.54
14.710 -0.09 0.060 +5.52
14.658 -0.01 0.043 +5.49
14.637 -0.08 0.069 +5.44
14.610 -0.04 0.126 +5.41
14.585 -0.05 0.223 +5.31
14.560 -0.13 0.397 +5.11
14.560 -0.14 0.394 +5.11
14.270 +0.35 0.391 +5.61
14.556 -0.11 0.203 +4.32
14.545 -0.05 0.274 +3.74
14.558 +0.05 0.760 +3.92
14.584 -0.06 0.398 +3.23
14.587 +0.07 0.170 +2.77
14.587 -0.04 0.307 +2.55
14.580 -0.15 0.138 +2.33
14.565 -0.06 0.285 +2.07
14.607 -0.17 0.392 +1.70
14.643 -0.01 0.245 +1.26
14.655 +0.15 0.263 +1.06
14.617 -0.49 0.655 +1.27
14.611 -0.03 0.213 +0.84
14.601 -0.14 0.345 +0.81
14.620 -0.13 0.113 +0.67
14.620 -0.05 0.148 +0.66
14.585 -0.03 0.117 +0.61
14.571 -0.09 0.141 +0.60
14.607 -0.25 0.129 +0.51
14.552 +0.03 0.159 +0.47
14.563 -0.04 0.051 +0.39
14.565 -0.18 0.090 +0.33
14.545 -0.27 0.177 +0.29
14.567 -0.23 0.078 +0.20
14.567 -0.18 0.076 +0.24
14.277 +0.30 0.182 +0.66
14.401 +0.14 0.159 +0.35
14.503 -0.03 0.071 +0.13
14.474 0.00 0.050 +0.04
14.487 -0.03 0.034 0.00
Relaxed:
P1; a 7.593, b 8.150, c 13.379, α 82.3, β 89.8, γ 81.5
Hg 0.739 0.606 0.950
Hg 0.688 0.199 0.532
Ge 0.596 0.567 0.722
Ge 0.204 0.209 0.574
Ge 0.678 0.792 0.491
Ru 0.971 0.003 0.789
Ru 0.447 0.276 0.937
Ru 0.075 0.041 0.259
Pb 0.209 0.726 0.036
Pb 0.166 0.719 0.527
Pb 0.374 0.415 0.303
Pb 0.748 0.719 0.209
F 0.223 0.529 0.169
F 0.114 0.154 0.710
F 0.225 0.940 0.370
F 0.808 0.522 0.784
F 0.490 0.686 0.488
F 0.044 0.828 0.714
F 0.484 0.767 0.023
F 0.420 0.190 0.629
F 0.828 0.872 0.865
F 0.526 0.071 0.900
F 0.374 0.618 0.676
F 0.166 0.421 0.594
F 0.228 0.282 0.879
F 0.672 0.297 0.987
F 0.665 0.749 0.638
F 0.901 0.174 0.862
F 0.533 0.697 0.819
F 0.224 0.990 0.572
F 0.664 0.431 0.633
F 0.527 0.377 0.803
F 0.781 0.081 0.697
F 0.978 0.233 0.529
F 0.537 0.986 0.495
F 0.495 0.634 0.249
F 0.931 0.798 0.091
F 0.234 0.935 0.171
F 0.371 0.191 0.059
F 0.539 0.249 0.242
F 0.576 0.396 0.415
F 0.386 0.499 0.967
F 0.282 0.249 0.446
F 0.845 0.617 0.496
F 0.931 0.132 0.151
F 0.619 0.942 0.159
F 0.675 0.834 0.356
F 0.856 0.913 0.512
F 0.188 0.234 0.249
F 0.210 0.574 0.377
F 0.913 0.135 0.346
F 0.748 0.532 0.112
F 0.167 0.927 0.878
F 0.974 0.841 0.279
F 0.039 0.592 0.955
F 0.885 0.529 0.297
Hg has 6 or 7 F at 2.17–2.54 Å (uncounted ones from 2.62); Ge has 6 F at 1.75–1.97 Å; Ru has 6 F at 1.81–2.00 Å; Pb has 6 or 9 F at 1.97–2.88 Å (uncounted ones from 2.36).
By those neighbours, no two Hg share an anion; the Ge polyhedra share corners with one another and form isolated groups; no two Ru share an anion; the Pb polyhedra share corners with one another and form chains. All the bonds between cations and anions together form a three-dimensional network.

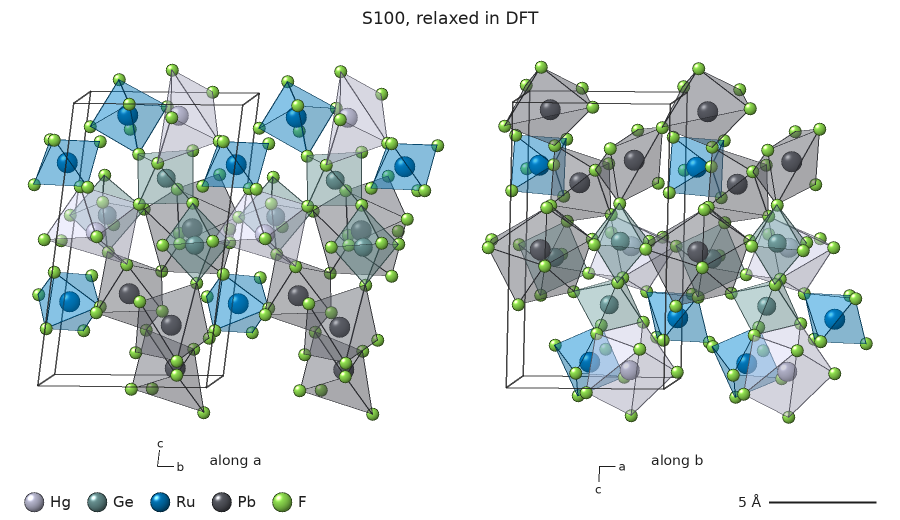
S100, relaxed in DFT, seen along a (left) and along b (right), with its conventional cell outlined. Polyhedra are drawn round Hg, Ge, Ru and Pb.

Volume 14.49 Å³/atom. Energy +10.2 meV/atom above DFT's lowest, where the learned potential had +7.0 above its own lowest of these.
On the final k-mesh, 3×3×2, the largest force is 0.045 eV/Å.
The gap is 0.64 eV, and the smallest direct one 0.93 eV.
The valence top lies at k = (-0.333, 0.333, 0.500) in the calculated cell's axes in the down spin, and is 52% F p, 36% Pb s and 6% Ru d. Its inverse masses along x, y and z are 0.02, 0.03 and 0.02 per electron mass.
The conduction bottom lies at k = (0.000, 0.000, 0.000) in the calculated cell's axes in the up spin, and is 53% F p and 36% Pb s. Its inverse masses along x, y and z are 0.44, 0.22 and 0.01 per electron mass.
The net moment's size is 8.00 μB for the 56 atoms, with F -0.21 to 0.20, Ru 2.07 to 2.10 and Pb -0.32 to 0.00 in the atoms' spheres.
The relaxation and the bands in r²SCAN+rVV10 took 8841 s on 60 CPU cores (Intel(R) Xeon(R) Processor), not counting earlier runs of it.
The density of states per eV and atom, smeared by 0.1 eV, against the energy in eV from the valence top. An orbital's share counts only what lies in the atoms' spheres. Energies with no states are left out. Columns: total, F p, Ru d, Hg d, Pb s, Pb p, up, down.
-8.0: 0.04 0.02 0.00 0.00 0.01 0.00 0.02 0.02
-7.8: 0.13 0.06 0.01 0.00 0.03 0.00 0.07 0.06
-7.6: 0.15 0.07 0.02 0.00 0.03 0.00 0.09 0.06
-7.4: 0.16 0.08 0.03 0.00 0.02 0.00 0.11 0.06
-7.2: 0.27 0.14 0.04 0.00 0.02 0.00 0.15 0.12
-7.0: 0.24 0.13 0.04 0.00 0.02 0.00 0.10 0.14
-6.8: 0.25 0.13 0.05 0.00 0.01 0.00 0.17 0.08
-6.6: 0.35 0.17 0.09 0.01 0.01 0.00 0.26 0.08
-6.4: 0.44 0.22 0.10 0.02 0.01 0.00 0.27 0.17
-6.2: 0.66 0.33 0.13 0.04 0.01 0.00 0.42 0.23
-6.0: 0.55 0.29 0.08 0.04 0.00 0.00 0.33 0.22
-5.8: 0.52 0.29 0.02 0.07 0.00 0.00 0.25 0.27
-5.6: 0.58 0.32 0.02 0.08 0.00 0.01 0.26 0.32
-5.4: 0.62 0.35 0.03 0.08 0.00 0.01 0.25 0.38
-5.2: 0.65 0.34 0.04 0.11 0.01 0.01 0.24 0.41
-5.0: 0.74 0.38 0.04 0.15 0.00 0.01 0.30 0.44
-4.8: 0.73 0.38 0.03 0.15 0.00 0.01 0.31 0.42
-4.6: 0.59 0.32 0.01 0.11 0.00 0.01 0.29 0.30
-4.4: 0.67 0.43 0.01 0.07 0.00 0.01 0.37 0.30
-4.2: 0.83 0.56 0.01 0.07 0.00 0.01 0.44 0.39
-4.0: 0.92 0.64 0.01 0.06 0.00 0.01 0.47 0.45
-3.8: 0.99 0.71 0.01 0.05 0.00 0.01 0.51 0.48
-3.6: 1.04 0.77 0.01 0.04 0.00 0.01 0.53 0.50
-3.4: 1.14 0.87 0.01 0.04 0.00 0.01 0.61 0.53
-3.2: 1.24 0.96 0.01 0.04 0.00 0.01 0.66 0.58
-3.0: 1.44 1.14 0.01 0.04 0.00 0.01 0.79 0.65
-2.8: 1.50 1.20 0.01 0.03 0.00 0.00 0.77 0.72
-2.6: 1.64 1.33 0.01 0.04 0.00 0.00 0.75 0.90
-2.4: 1.57 1.27 0.01 0.05 0.00 0.00 0.72 0.85
-2.2: 1.31 1.06 0.00 0.05 0.00 0.00 0.57 0.75
-2.0: 1.11 0.89 0.00 0.04 0.00 0.00 0.47 0.64
-1.8: 0.81 0.64 0.00 0.04 0.00 0.00 0.38 0.43
-1.6: 0.55 0.40 0.00 0.06 0.01 0.00 0.28 0.27
-1.4: 0.29 0.17 0.02 0.02 0.04 0.00 0.17 0.12
-1.2: 0.21 0.12 0.03 0.03 0.01 0.00 0.14 0.07
-1.0: 0.17 0.07 0.07 0.00 0.00 0.00 0.17 0.00
-0.8: 0.23 0.10 0.11 0.00 0.00 0.00 0.23 0.00
-0.6: 0.21 0.09 0.10 0.00 0.00 0.00 0.21 0.00
-0.4: 0.09 0.04 0.04 0.00 0.00 0.00 0.09 0.00
-0.2: 0.01 0.01 0.00 0.00 0.00 0.00 0.00 0.01
0.0: 0.07 0.03 0.00 0.00 0.02 0.00 0.00 0.07
0.2: 0.01 0.00 0.00 0.00 0.00 0.00 0.00 0.01
0.6: 0.03 0.02 0.00 0.00 0.01 0.00 0.03 0.00
0.8: 0.08 0.03 0.02 0.00 0.02 0.00 0.05 0.03
1.0: 0.07 0.02 0.04 0.00 0.00 0.00 0.00 0.06
1.2: 0.11 0.03 0.07 0.00 0.00 0.00 0.00 0.11
1.4: 0.18 0.05 0.12 0.00 0.00 0.00 0.00 0.18
1.6: 0.24 0.06 0.15 0.00 0.00 0.00 0.00 0.24
1.8: 0.17 0.04 0.10 0.00 0.00 0.00 0.00 0.16
2.0: 0.09 0.04 0.01 0.00 0.03 0.00 0.05 0.04
2.2: 0.09 0.04 0.00 0.00 0.03 0.00 0.04 0.05
2.4: 0.01 0.00 0.00 0.00 0.00 0.00 0.01 0.00
2.6: 0.08 0.03 0.03 0.00 0.01 0.00 0.07 0.01
2.8: 0.14 0.06 0.02 0.00 0.04 0.00 0.08 0.06
3.0: 0.05 0.02 0.01 0.00 0.01 0.00 0.03 0.02
3.2: 0.14 0.04 0.05 0.00 0.00 0.00 0.08 0.06
3.4: 0.16 0.05 0.06 0.00 0.00 0.00 0.10 0.06
3.6: 0.13 0.04 0.04 0.00 0.01 0.00 0.08 0.05
3.8: 0.13 0.04 0.04 0.00 0.00 0.00 0.12 0.01
4.0: 0.23 0.07 0.09 0.00 0.00 0.00 0.14 0.09
4.2: 0.20 0.06 0.08 0.00 0.00 0.00 0.09 0.11
4.4: 0.12 0.03 0.06 0.00 0.00 0.00 0.00 0.11
4.6: 0.06 0.02 0.03 0.00 0.00 0.00 0.00 0.06
4.8: 0.13 0.04 0.07 0.00 0.00 0.00 0.00 0.13
5.0: 0.03 0.01 0.02 0.00 0.00 0.00 0.00 0.03
5.4: 0.03 0.01 0.00 0.00 0.00 0.00 0.01 0.01
5.6: 0.08 0.02 0.00 0.00 0.00 0.01 0.04 0.04
5.8: 0.11 0.03 0.00 0.00 0.00 0.01 0.06 0.05
6.0: 0.11 0.03 0.00 0.00 0.00 0.01 0.05 0.06
6.2: 0.06 0.02 0.00 0.00 0.00 0.01 0.03 0.03
6.4: 0.11 0.03 0.00 0.00 0.00 0.02 0.05 0.06
6.6: 0.04 0.01 0.00 0.00 0.00 0.01 0.02 0.02
6.8: 0.08 0.02 0.00 0.00 0.00 0.02 0.04 0.04
7.0: 0.16 0.03 0.00 0.00 0.00 0.04 0.06 0.09
7.2: 0.19 0.03 0.00 0.00 0.00 0.06 0.08 0.11
7.4: 0.21 0.04 0.00 0.00 0.00 0.07 0.10 0.11
7.6: 0.10 0.02 0.00 0.00 0.00 0.03 0.06 0.04
7.8: 0.13 0.02 0.00 0.00 0.00 0.04 0.09 0.04
8.0: 0.02 0.01 0.00 0.00 0.00 0.01 0.01 0.01
8.2: 0.04 0.01 0.00 0.00 0.00 0.01 0.01 0.03
8.4: 0.14 0.02 0.00 0.00 0.00 0.04 0.07 0.06
8.6: 0.12 0.02 0.00 0.00 0.00 0.03 0.07 0.06
8.8: 0.13 0.02 0.00 0.00 0.00 0.02 0.07 0.06
9.0: 0.15 0.02 0.00 0.00 0.00 0.03 0.08 0.07
9.2: 0.15 0.02 0.00 0.00 0.00 0.02 0.08 0.07
9.4: 0.20 0.03 0.00 0.00 0.00 0.03 0.10 0.10
9.6: 0.23 0.03 0.00 0.00 0.00 0.03 0.11 0.12
9.8: 0.23 0.03 0.00 0.00 0.00 0.03 0.12 0.11
10.0: 0.27 0.04 0.00 0.00 0.00 0.03 0.14 0.13
10.2: 0.21 0.03 0.00 0.00 0.00 0.02 0.11 0.10
10.4: 0.22 0.03 0.00 0.00 0.00 0.02 0.11 0.11
10.6: 0.22 0.03 0.00 0.00 0.00 0.03 0.11 0.11
10.8: 0.23 0.03 0.00 0.00 0.00 0.03 0.12 0.11
11.0: 0.23 0.03 0.00 0.00 0.00 0.02 0.12 0.11
11.2: 0.26 0.04 0.00 0.00 0.00 0.02 0.13 0.13
11.4: 0.26 0.04 0.00 0.00 0.00 0.02 0.13 0.13
11.6: 0.30 0.04 0.00 0.00 0.00 0.02 0.15 0.15
11.8: 0.27 0.04 0.00 0.00 0.00 0.01 0.14 0.13
12.0: 0.31 0.04 0.00 0.00 0.00 0.01 0.16 0.15
12.2: 0.25 0.03 0.00 0.00 0.00 0.01 0.12 0.13
12.4: 0.30 0.04 0.00 0.00 0.00 0.01 0.15 0.15
12.6: 0.31 0.04 0.00 0.00 0.00 0.01 0.15 0.15
12.8: 0.36 0.05 0.00 0.00 0.00 0.01 0.18 0.18
13.0: 0.34 0.05 0.00 0.00 0.00 0.01 0.17 0.16
13.2: 0.39 0.05 0.00 0.00 0.00 0.01 0.20 0.19
13.4: 0.38 0.05 0.00 0.00 0.00 0.01 0.18 0.19
13.6: 0.32 0.04 0.00 0.00 0.00 0.01 0.16 0.16

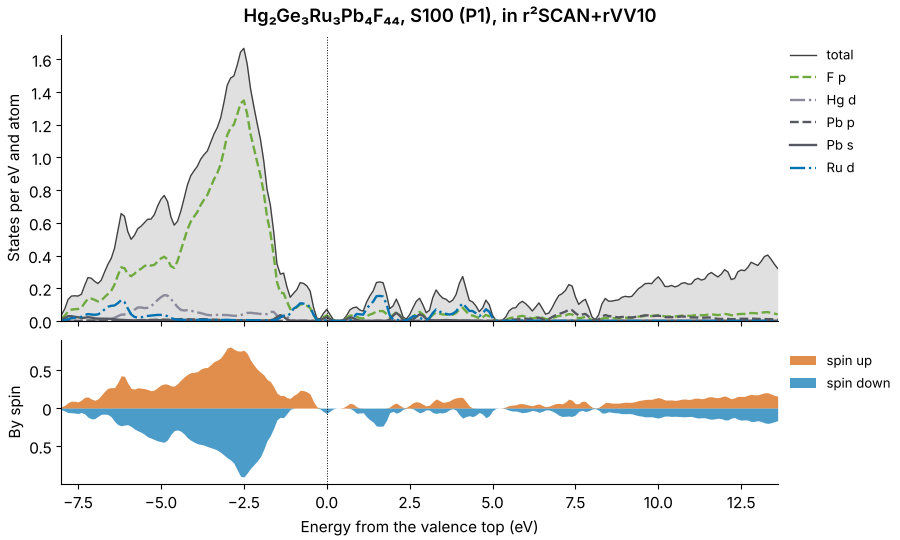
Density of states of S100, smeared by 0.1 eV. The gap on the k-mesh is 0.64 eV. The valence top has most weight on F p, and the conduction bottom on F p. No bands along a path were calculated for this cell of 56 atoms.

S105, an ordered state, has 56 atoms in the cell that was calculated.
Relaxed:
P1; a 7.866, b 7.930, c 13.590, α 100.7, β 92.3, γ 98.5
Hg 0.268 0.598 0.042
Hg 0.263 0.210 0.466
Ge 0.381 0.532 0.272
Ge 0.765 0.175 0.419
Ge 0.309 0.784 0.504
Ru 0.994 0.950 0.218
Ru 0.548 0.253 0.064
Ru 0.047 0.170 0.748
Pb 0.787 0.662 0.979
Pb 0.812 0.708 0.471
Pb 0.629 0.397 0.683
Pb 0.299 0.771 0.786
F 0.742 0.494 0.834
F 0.853 0.117 0.293
F 0.927 0.974 0.662
F 0.188 0.491 0.193
F 0.510 0.713 0.519
F 0.923 0.779 0.294
F 0.522 0.670 0.968
F 0.564 0.195 0.367
F 0.128 0.803 0.142
F 0.424 0.036 0.054
F 0.588 0.566 0.335
F 0.845 0.399 0.420
F 0.730 0.194 0.129
F 0.358 0.328 0.004
F 0.314 0.719 0.360
F 0.060 0.115 0.144
F 0.464 0.671 0.189
F 0.705 0.947 0.413
F 0.287 0.393 0.348
F 0.449 0.328 0.193
F 0.187 0.039 0.312
F 0.973 0.155 0.473
F 0.417 0.993 0.496
F 0.208 0.755 0.927
F 0.885 0.865 0.920
F 0.895 0.146 0.844
F 0.637 0.208 0.943
F 0.534 0.184 0.728
F 0.451 0.400 0.563
F 0.673 0.487 0.084
F 0.701 0.220 0.547
F 0.185 0.585 0.510
F 0.172 0.364 0.832
F 0.187 0.027 0.805
F 0.524 0.911 0.831
F 0.115 0.870 0.483
F 0.911 0.314 0.696
F 0.765 0.598 0.635
F 0.202 0.199 0.648
F 0.077 0.640 0.724
F 0.795 0.848 0.125
F 0.314 0.858 0.641
F 0.977 0.514 0.001
F 0.440 0.557 0.750
Hg has 6 or 7 F at 2.16–2.55 Å; Ge has 6 F at 1.75–1.95 Å; Ru has 6 F at 1.81–2.01 Å; Pb has 6 or 7 F at 1.96–2.72 Å (uncounted ones from 2.42).
By those neighbours, no two Hg share an anion; the Ge polyhedra share corners with one another and form isolated groups; no two Ru share an anion; the Pb polyhedra share corners with one another and form isolated groups. All the bonds between cations and anions together form a three-dimensional network.
Volume 14.68 Å³/atom. Energy +15.9 meV/atom above DFT's lowest, where the learned potential had +7.2 above its own lowest of these.
On the final k-mesh, 3×3×2, the largest force is 0.029 eV/Å.
The gap is 0.26 eV, and the smallest direct one 0.28 eV.
The valence top lies at k = (-0.333, 0.333, 0.500) in the calculated cell's axes in the down spin, and is 61% Ru d, 27% F p and 8% Pb s. Its inverse masses along x, y and z are 0.09, 0.04 and 0.04 per electron mass.
The conduction bottom lies at k = (0.000, 0.333, 0.000) in the calculated cell's axes in the down spin, and is 61% Ru d, 29% F p and 6% Pb s. Its inverse masses along x, y and z are 0.09, 0.04 and 0.05 per electron mass.
The net moment's size is 8.00 μB for the 56 atoms, with F -0.04 to 0.20, Ru 1.67 to 2.11 and Pb -0.07 to 0.00 in the atoms' spheres.
The relaxation and the bands in r²SCAN+rVV10 took 6579 s on 60 CPU cores (Intel(R) Xeon(R) Processor), not counting earlier runs of it.

S122, an ordered state, has 56 atoms in the cell that was calculated.
Relaxed:
P1; a 7.588, b 8.415, c 13.197, α 92.5, β 97.9, γ 99.9
Hg 0.438 0.806 0.953
Hg 0.754 0.767 0.514
Ge 0.439 0.602 0.729
Ge 0.788 0.223 0.601
Ge 0.287 0.666 0.201
Ru 0.030 0.980 0.780
Ru 0.750 0.485 0.939
Ru 0.881 0.025 0.264
Pb 0.337 0.189 0.019
Pb 0.268 0.185 0.535
Pb 0.594 0.354 0.319
Pb 0.211 0.678 0.483
F 0.501 0.393 0.954
F 0.874 0.133 0.722
F 0.941 0.198 0.188
F 0.519 0.806 0.778
F 0.271 0.453 0.470
F 0.196 0.045 0.688
F 0.164 0.164 0.872
F 0.777 0.401 0.666
F 0.183 0.841 0.836
F 0.974 0.584 0.919
F 0.368 0.394 0.690
F 0.566 0.127 0.617
F 0.777 0.294 0.878
F 0.699 0.683 0.992
F 0.240 0.660 0.651
F 0.875 0.930 0.872
F 0.326 0.573 0.839
F 0.017 0.298 0.583
F 0.552 0.631 0.620
F 0.653 0.553 0.804
F 0.904 0.809 0.682
F 0.814 0.039 0.531
F 0.943 0.584 0.487
F 0.355 0.484 0.238
F 0.171 0.334 0.056
F 0.734 0.916 0.150
F 0.821 0.421 0.065
F 0.820 0.463 0.277
F 0.582 0.569 0.403
F 0.526 0.077 0.956
F 0.694 0.295 0.478
F 0.451 0.831 0.481
F 0.813 0.848 0.343
F 0.084 0.660 0.127
F 0.166 0.657 0.316
F 0.113 0.891 0.497
F 0.679 0.114 0.303
F 0.370 0.215 0.351
F 0.018 0.145 0.381
F 0.405 0.655 0.092
F 0.257 0.951 0.053
F 0.080 0.943 0.237
F 0.517 0.261 0.158
F 0.427 0.837 0.256
Hg has 7 F at 2.26–2.47 Å; Ge has 5 or 6 F at 1.70–1.90 Å; Ru has 6 F at 1.80–2.00 Å; Pb has 6 or 8 F at 1.96–2.66 Å (uncounted ones from 2.42).
By those neighbours, no two Hg share an anion; no two Ge share an anion; no two Ru share an anion; the Pb polyhedra share corners with one another and form chains. All the bonds between cations and anions together form a three-dimensional network.
Volume 14.65 Å³/atom. Energy +17.6 meV/atom above DFT's lowest, where the learned potential had +7.6 above its own lowest of these.
On the final k-mesh, 3×3×2, the largest force is 0.040 eV/Å.
The gap is 0.26 eV, and direct to within 0.005 eV.
The valence top lies at k = (0.000, 0.000, 0.500) in the calculated cell's axes in the down spin, and is 66% Ru d, 26% F p and 5% Pb s. Its inverse masses along x, y and z are 0.04, 0.04 and 0.05 per electron mass.
The conduction bottom lies at k = (-0.333, 0.333, 0.000) in the calculated cell's axes in the down spin, and is 64% Ru d, 29% F p and 5% Pb s. Its inverse masses along x, y and z are 0.11, 0.05 and 0.01 per electron mass.
The net moment's size is 8.00 μB for the 56 atoms, with F -0.02 to 0.20 and Ru 1.60 to 2.11 in the atoms' spheres.
The relaxation and the bands in r²SCAN+rVV10 took 124.92 CPU core-hours.

S134, an ordered state of polymorph S97, has 56 atoms in the cell that was calculated.
Relaxed:
P1; a 7.494, b 8.479, c 13.130, α 89.7, β 81.8, γ 78.4
Hg 0.501 0.167 0.066
Hg 0.774 0.243 0.478
Ge 0.437 0.403 0.272
Ge 0.780 0.800 0.401
Ge 0.288 0.313 0.811
Ru 0.018 0.028 0.209
Ru 0.743 0.533 0.062
Ru 0.899 0.969 0.732
Pb 0.298 0.806 0.970
Pb 0.260 0.812 0.458
Pb 0.602 0.639 0.682
Pb 0.229 0.319 0.522
F 0.487 0.627 0.054
F 0.843 0.891 0.274
F 0.018 0.845 0.613
F 0.533 0.194 0.240
F 0.263 0.550 0.528
F 0.186 0.960 0.302
F 0.142 0.836 0.124
F 0.723 0.635 0.346
F 0.187 0.147 0.143
F 0.972 0.431 0.080
F 0.357 0.611 0.298
F 0.553 0.916 0.404
F 0.766 0.718 0.124
F 0.697 0.342 0.005
F 0.239 0.345 0.352
F 0.855 0.083 0.115
F 0.339 0.410 0.157
F 0.014 0.700 0.398
F 0.545 0.384 0.386
F 0.657 0.448 0.198
F 0.902 0.205 0.301
F 0.849 0.971 0.457
F 0.954 0.414 0.517
F 0.393 0.476 0.772
F 0.175 0.622 0.956
F 0.999 0.805 0.812
F 0.810 0.608 0.936
F 0.828 0.524 0.730
F 0.594 0.447 0.586
F 0.502 0.927 0.011
F 0.721 0.731 0.533
F 0.478 0.176 0.533
F 0.771 0.082 0.848
F 0.067 0.342 0.871
F 0.184 0.345 0.687
F 0.138 0.108 0.501
F 0.693 0.870 0.719
F 0.375 0.780 0.644
F 0.797 0.138 0.649
F 0.384 0.301 0.928
F 0.170 0.023 0.930
F 0.099 0.063 0.731
F 0.495 0.722 0.840
F 0.420 0.135 0.761
Hg has 6 or 7 F at 2.17–2.46 Å; Ge has 5 or 6 F at 1.70–1.90 Å; Ru has 6 F at 1.80–2.01 Å; Pb has 6 or 8 F at 1.96–2.70 Å (uncounted ones from 2.47).
By those neighbours, no two Hg share an anion; no two Ge share an anion; no two Ru share an anion; the Pb polyhedra share corners with one another and form chains. All the bonds between cations and anions together form a three-dimensional network.
Volume 14.44 Å³/atom. Energy +18.1 meV/atom above DFT's lowest, where the learned potential had +7.8 above its own lowest of these.
On the final k-mesh, 3×3×2, the largest force is 0.033 eV/Å.
The gap is 0.26 eV, and direct to within 0.005 eV.
The valence top lies at k = (0.000, 0.000, 0.500) in the calculated cell's axes in the down spin, and is 69% Ru d and 25% F p. Its inverse masses along x, y and z are 0.06, 0.07 and 0.07 per electron mass.
The conduction bottom lies at k = (0.333, 0.333, 0.000) in the calculated cell's axes in the down spin, and is 65% Ru d, 29% F p and 4% Pb s. Its inverse masses along x, y and z are 0.14, 0.07 and 0.01 per electron mass.
The net moment's size is 8.00 μB for the 56 atoms, with F -0.01 to 0.20 and Ru 1.58 to 2.12 in the atoms' spheres.
The relaxation and the bands in r²SCAN+rVV10 took 191.89 CPU core-hours.

S139, an ordered state, has 56 atoms in the cell that was calculated.
Relaxed:
P1; a 7.800, b 8.012, c 13.257, α 89.1, β 81.0, γ 79.4
Hg 0.488 0.202 0.075
Hg 0.808 0.269 0.474
Ge 0.041 0.044 0.212
Ge 0.444 0.400 0.288
Ge 0.209 0.327 0.524
Ru 0.726 0.554 0.069
Ru 0.802 0.783 0.395
Ru 0.897 0.951 0.726
Pb 0.307 0.813 0.977
Pb 0.283 0.830 0.462
Pb 0.573 0.616 0.690
Pb 0.250 0.262 0.814
F 0.475 0.614 0.051
F 0.892 0.889 0.268
F 0.028 0.855 0.603
F 0.516 0.182 0.244
F 0.289 0.520 0.527
F 0.183 0.966 0.302
F 0.158 0.851 0.130
F 0.824 0.578 0.330
F 0.195 0.159 0.145
F 0.951 0.478 0.091
F 0.386 0.619 0.320
F 0.572 0.867 0.365
F 0.705 0.751 0.142
F 0.714 0.346 0.006
F 0.254 0.343 0.375
F 0.892 0.093 0.126
F 0.320 0.432 0.186
F 0.040 0.714 0.418
F 0.577 0.365 0.384
F 0.646 0.442 0.199
F 0.925 0.206 0.302
F 0.787 0.990 0.467
F 0.990 0.444 0.519
F 0.368 0.481 0.762
F 0.152 0.654 0.953
F 0.989 0.760 0.791
F 0.787 0.654 0.949
F 0.781 0.497 0.746
F 0.600 0.413 0.589
F 0.495 0.940 0.014
F 0.694 0.690 0.517
F 0.407 0.184 0.521
F 0.763 0.043 0.846
F 0.016 0.380 0.874
F 0.155 0.324 0.662
F 0.109 0.144 0.500
F 0.710 0.847 0.693
F 0.381 0.783 0.640
F 0.811 0.144 0.654
F 0.388 0.302 0.935
F 0.192 0.048 0.925
F 0.088 0.051 0.748
F 0.481 0.747 0.839
F 0.448 0.099 0.742
Hg has 6 or 7 F at 2.20–2.58 Å; Ge has 6 F at 1.74–1.96 Å; Ru has 6 F at 1.81–2.00 Å; Pb has 6 or 8 F at 1.95–2.64 Å (uncounted ones from 2.45).
By those neighbours, no two Hg share an anion; the Ge polyhedra share corners with one another and form isolated groups; no two Ru share an anion; the Pb polyhedra share corners with one another and form chains. All the bonds between cations and anions together form a three-dimensional network.
Volume 14.36 Å³/atom. Energy +17.5 meV/atom above DFT's lowest, where the learned potential had +8.0 above its own lowest of these.
On the final k-mesh, 5×4×3, the largest force is 0.032 eV/Å.
It is a metal, with 0.108 states per eV and atom at the Fermi level (0.006 up and 0.102 down), whose weight in the atoms' spheres is 58% Ru d, 30% F p and 9% Pb s.
The net moment's size is 8.00 μB for the 56 atoms, with F -0.01 to 0.18 and Ru 1.71 to 2.11 in the atoms' spheres.
The relaxation and the bands in r²SCAN+rVV10 took 15282 s on 60 CPU cores (AMD EPYC), not counting earlier runs of it.

S150, an ordered state, has 56 atoms in the cell that was calculated.
Its relaxation, from the learned potential's structure, with the volume in Å³/atom, the pressure in GPa, the largest force in eV/Å and the energy in meV/atom above the last step's:
14.194 +2.99 0.800 +8.31
13.912 +3.50 0.817 +8.13
13.992 +1.00 0.381 +2.77
14.066 -0.21 0.205 +2.13
14.060 -0.30 0.132 +1.46
14.060 -0.28 0.132 +1.46
13.781 +0.32 0.162 +1.80
13.999 -0.06 0.080 +1.08
13.935 +0.04 0.111 +0.84
13.868 -0.06 0.197 +0.53
13.809 -0.06 0.276 +0.42
13.885 +0.06 0.188 +0.28
13.912 -0.23 0.185 +0.17
13.875 +0.01 0.161 +0.13
13.855 -0.05 0.151 +0.11
13.876 +0.03 0.107 +0.06
13.870 -0.01 0.096 +0.04
13.868 -0.14 0.125 +0.03
13.858 -0.01 0.066 +0.01
13.851 +0.01 0.026 0.00
Relaxed:
P1; a 7.721, b 8.273, c 12.707, α 86.1, β 79.0, γ 76.9
Hg 0.531 0.146 0.065
Hg 0.263 0.822 0.449
Ge 0.399 0.418 0.271
Ge 0.801 0.768 0.394
Ge 0.305 0.313 0.825
Ru 0.315 0.786 0.979
Ru 0.740 0.546 0.056
Ru 0.901 0.964 0.732
Pb 0.024 0.022 0.179
Pb 0.798 0.270 0.467
Pb 0.567 0.666 0.685
Pb 0.253 0.327 0.533
F 0.521 0.593 0.989
F 0.888 0.813 0.251
F 0.998 0.889 0.592
F 0.482 0.199 0.245
F 0.264 0.570 0.543
F 0.160 0.979 0.310
F 0.243 0.797 0.132
F 0.797 0.560 0.369
F 0.224 0.150 0.112
F 0.942 0.491 0.115
F 0.357 0.630 0.300
F 0.568 0.832 0.379
F 0.661 0.748 0.122
F 0.769 0.336 0.002
F 0.198 0.379 0.361
F 0.799 0.041 0.105
F 0.311 0.445 0.153
F 0.030 0.704 0.412
F 0.504 0.372 0.391
F 0.623 0.446 0.191
F 0.875 0.223 0.266
F 0.798 0.979 0.418
F 0.977 0.407 0.558
F 0.372 0.499 0.778
F 0.175 0.638 0.975
F 0.028 0.769 0.783
F 0.849 0.637 0.936
F 0.731 0.525 0.773
F 0.591 0.469 0.585
F 0.477 0.927 0.978
F 0.739 0.736 0.540
F 0.492 0.184 0.558
F 0.791 0.037 0.868
F 0.105 0.327 0.912
F 0.187 0.344 0.710
F 0.190 0.109 0.495
F 0.697 0.862 0.731
F 0.379 0.820 0.613
F 0.778 0.157 0.668
F 0.436 0.308 0.929
F 0.116 0.967 0.982
F 0.090 0.062 0.733
F 0.379 0.795 0.823
F 0.424 0.123 0.782
Hg has 5 or 8 F at 2.20–2.45 Å; Ge has 5 or 6 F at 1.70–1.89 Å; Ru has 6 F at 1.80–2.00 Å; Pb has 6 or 8 F at 1.97–2.65 Å (uncounted ones from 2.37).
By those neighbours, no two Hg share an anion; no two Ge share an anion; the Ru polyhedra share corners with one another and form isolated groups; the Pb polyhedra share corners with one another and form chains. All the bonds between cations and anions together form a three-dimensional network.

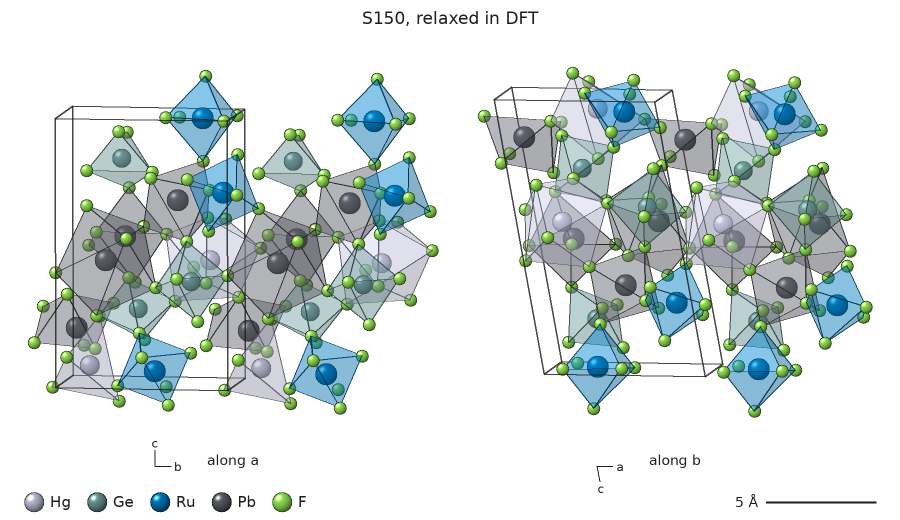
S150, relaxed in DFT, seen along a (left) and along b (right), with its conventional cell outlined. Polyhedra are drawn round Hg, Ge, Ru and Pb.

Volume 13.85 Å³/atom. Energy +12.0 meV/atom above DFT's lowest, where the learned potential had +8.3 above its own lowest of these.
On the final k-mesh, 3×3×2, the largest force is 0.026 eV/Å.
The gap is 0.72 eV, and the smallest direct one 0.73 eV.
The valence top lies at k = (0.000, 0.333, 0.500) in the calculated cell's axes in the down spin, and is 67% Ru d, 24% F p and 5% Pb s. Its inverse masses along x, y and z are 0.03, 0.03 and 0.08 per electron mass.
The conduction bottom lies at k = (0.000, 0.000, 0.000) in the calculated cell's axes in the down spin, and is 66% Ru d, 28% F p and 3% Pb s. Its inverse masses along x, y and z are 0.25, 0.08 and 0.04 per electron mass.
The net moment's size is 8.00 μB for the 56 atoms, with F -0.01 to 0.21 and Ru 1.56 to 2.12 in the atoms' spheres.
The relaxation and the bands in r²SCAN+rVV10 took 12770 s on 60 CPU cores (Intel(R) Xeon(R) Processor), not counting earlier runs of it.
The density of states per eV and atom, smeared by 0.1 eV, against the energy in eV from the valence top. An orbital's share counts only what lies in the atoms' spheres. Energies with no states are left out. Columns: total, F p, Ru d, Hg d, Pb s, Pb p, up, down.
-8.0: 0.12 0.06 0.02 0.00 0.01 0.00 0.09 0.03
-7.8: 0.10 0.06 0.02 0.00 0.00 0.00 0.05 0.05
-7.6: 0.13 0.07 0.02 0.00 0.00 0.00 0.06 0.07
-7.4: 0.14 0.07 0.03 0.00 0.01 0.00 0.08 0.06
-7.2: 0.32 0.16 0.07 0.01 0.01 0.00 0.24 0.09
-7.0: 0.38 0.19 0.09 0.01 0.01 0.00 0.24 0.14
-6.8: 0.41 0.22 0.06 0.03 0.01 0.00 0.21 0.20
-6.6: 0.50 0.27 0.06 0.03 0.01 0.01 0.27 0.23
-6.4: 0.68 0.35 0.10 0.05 0.00 0.01 0.41 0.27
-6.2: 0.57 0.31 0.05 0.06 0.00 0.01 0.32 0.26
-6.0: 0.56 0.31 0.04 0.06 0.00 0.01 0.29 0.27
-5.8: 0.66 0.35 0.03 0.10 0.00 0.01 0.28 0.38
-5.6: 0.73 0.38 0.03 0.15 0.01 0.01 0.34 0.39
-5.4: 0.73 0.38 0.03 0.14 0.01 0.01 0.34 0.39
-5.2: 0.75 0.41 0.03 0.13 0.01 0.01 0.31 0.44
-5.0: 0.75 0.45 0.02 0.09 0.00 0.01 0.36 0.39
-4.8: 0.74 0.48 0.01 0.07 0.00 0.01 0.36 0.38
-4.6: 0.78 0.52 0.01 0.05 0.00 0.01 0.41 0.37
-4.4: 0.91 0.64 0.01 0.05 0.00 0.01 0.46 0.44
-4.2: 0.96 0.69 0.01 0.04 0.00 0.01 0.50 0.46
-4.0: 1.01 0.75 0.01 0.04 0.00 0.01 0.50 0.51
-3.8: 1.04 0.79 0.01 0.04 0.00 0.01 0.57 0.48
-3.6: 1.29 1.00 0.01 0.04 0.00 0.00 0.72 0.56
-3.4: 1.40 1.09 0.01 0.04 0.00 0.00 0.73 0.66
-3.2: 1.44 1.14 0.01 0.04 0.00 0.00 0.71 0.73
-3.0: 1.68 1.35 0.01 0.04 0.00 0.00 0.80 0.88
-2.8: 1.75 1.41 0.01 0.05 0.00 0.00 0.82 0.92
-2.6: 1.65 1.33 0.00 0.07 0.00 0.00 0.77 0.88
-2.4: 1.24 0.99 0.00 0.07 0.00 0.00 0.53 0.71
-2.2: 0.64 0.49 0.00 0.06 0.00 0.00 0.27 0.37
-2.0: 0.24 0.18 0.00 0.04 0.00 0.00 0.12 0.13
-1.8: 0.05 0.04 0.00 0.01 0.00 0.00 0.03 0.02
-1.6: 0.15 0.08 0.03 0.00 0.03 0.00 0.11 0.04
-1.4: 0.16 0.08 0.04 0.00 0.02 0.00 0.11 0.05
-1.2: 0.15 0.06 0.07 0.00 0.00 0.00 0.14 0.00
-1.0: 0.24 0.09 0.12 0.00 0.00 0.00 0.24 0.00
-0.8: 0.25 0.09 0.13 0.00 0.00 0.00 0.25 0.00
-0.6: 0.03 0.01 0.02 0.00 0.00 0.00 0.03 0.00
-0.2: 0.01 0.00 0.01 0.00 0.00 0.00 0.00 0.01
0.0: 0.07 0.01 0.04 0.00 0.00 0.00 0.00 0.07
0.2: 0.01 0.00 0.00 0.00 0.00 0.00 0.00 0.01
0.6: 0.02 0.01 0.01 0.00 0.00 0.00 0.00 0.02
0.8: 0.08 0.02 0.05 0.00 0.00 0.00 0.00 0.08
1.0: 0.18 0.05 0.10 0.00 0.01 0.00 0.02 0.16
1.2: 0.25 0.08 0.11 0.00 0.04 0.00 0.05 0.20
1.4: 0.38 0.11 0.18 0.00 0.04 0.00 0.06 0.32
1.6: 0.15 0.05 0.03 0.00 0.04 0.00 0.05 0.10
1.8: 0.13 0.06 0.01 0.00 0.05 0.00 0.07 0.06
2.0: 0.06 0.03 0.00 0.00 0.02 0.00 0.02 0.04
2.2: 0.01 0.00 0.01 0.00 0.00 0.00 0.01 0.00
2.4: 0.07 0.02 0.04 0.00 0.00 0.00 0.07 0.00
2.6: 0.02 0.01 0.01 0.00 0.00 0.00 0.02 0.00
2.8: 0.09 0.03 0.03 0.00 0.00 0.00 0.08 0.02
3.0: 0.15 0.04 0.05 0.00 0.00 0.00 0.09 0.06
3.2: 0.18 0.05 0.08 0.00 0.00 0.00 0.09 0.08
3.4: 0.16 0.05 0.06 0.00 0.00 0.00 0.11 0.05
3.6: 0.14 0.04 0.05 0.00 0.00 0.00 0.07 0.07
3.8: 0.18 0.05 0.08 0.00 0.00 0.00 0.10 0.08
4.0: 0.14 0.04 0.06 0.00 0.00 0.00 0.07 0.08
4.2: 0.13 0.04 0.07 0.00 0.00 0.00 0.00 0.13
4.4: 0.10 0.03 0.06 0.00 0.00 0.00 0.00 0.10
4.6: 0.05 0.01 0.03 0.00 0.00 0.00 0.00 0.05
5.2: 0.04 0.01 0.00 0.00 0.00 0.00 0.02 0.02
5.4: 0.14 0.04 0.00 0.00 0.00 0.01 0.07 0.07
5.6: 0.15 0.04 0.00 0.00 0.00 0.02 0.08 0.07
5.8: 0.12 0.03 0.00 0.00 0.00 0.02 0.05 0.07
6.0: 0.05 0.01 0.00 0.00 0.00 0.01 0.02 0.02
6.2: 0.10 0.02 0.00 0.00 0.00 0.03 0.05 0.05
6.4: 0.11 0.03 0.00 0.00 0.00 0.03 0.06 0.05
6.6: 0.08 0.02 0.00 0.00 0.00 0.02 0.04 0.04
6.8: 0.09 0.02 0.00 0.00 0.00 0.03 0.05 0.05
7.0: 0.02 0.00 0.00 0.00 0.00 0.00 0.01 0.01
7.2: 0.08 0.01 0.00 0.00 0.00 0.03 0.04 0.04
7.4: 0.09 0.01 0.00 0.00 0.00 0.03 0.04 0.05
7.6: 0.01 0.00 0.00 0.00 0.00 0.00 0.00 0.00
7.8: 0.08 0.01 0.00 0.00 0.00 0.02 0.05 0.03
8.0: 0.20 0.03 0.00 0.00 0.00 0.04 0.10 0.09
8.2: 0.22 0.03 0.00 0.00 0.00 0.06 0.11 0.11
8.4: 0.21 0.03 0.00 0.00 0.00 0.05 0.11 0.11
8.6: 0.18 0.03 0.00 0.00 0.00 0.04 0.09 0.09
8.8: 0.18 0.03 0.00 0.00 0.00 0.04 0.10 0.09
9.0: 0.24 0.04 0.00 0.00 0.00 0.04 0.12 0.12
9.2: 0.21 0.03 0.00 0.00 0.00 0.03 0.11 0.11
9.4: 0.24 0.04 0.00 0.00 0.00 0.03 0.12 0.11
9.6: 0.26 0.04 0.00 0.00 0.00 0.04 0.13 0.13
9.8: 0.23 0.03 0.00 0.00 0.00 0.03 0.12 0.11
10.0: 0.26 0.04 0.00 0.00 0.00 0.03 0.13 0.13
10.2: 0.21 0.03 0.00 0.00 0.00 0.02 0.11 0.10
10.4: 0.16 0.02 0.00 0.00 0.00 0.01 0.07 0.08
10.6: 0.18 0.03 0.00 0.00 0.00 0.02 0.10 0.08
10.8: 0.22 0.03 0.00 0.00 0.00 0.02 0.11 0.11
11.0: 0.21 0.03 0.00 0.00 0.00 0.01 0.11 0.10
11.2: 0.23 0.03 0.00 0.00 0.00 0.01 0.12 0.11
11.4: 0.25 0.04 0.00 0.00 0.00 0.01 0.12 0.13
11.6: 0.24 0.03 0.00 0.00 0.00 0.01 0.13 0.12
11.8: 0.27 0.04 0.00 0.00 0.00 0.01 0.13 0.13
12.0: 0.33 0.05 0.00 0.00 0.00 0.02 0.17 0.16
12.2: 0.30 0.04 0.00 0.00 0.00 0.01 0.15 0.15
12.4: 0.33 0.05 0.00 0.00 0.00 0.01 0.17 0.16
12.6: 0.33 0.05 0.00 0.00 0.00 0.01 0.17 0.16
12.8: 0.35 0.05 0.00 0.00 0.00 0.01 0.18 0.18
13.0: 0.32 0.04 0.00 0.00 0.00 0.01 0.16 0.15
13.2: 0.35 0.04 0.00 0.00 0.00 0.01 0.18 0.17
13.4: 0.34 0.04 0.00 0.00 0.00 0.01 0.16 0.18

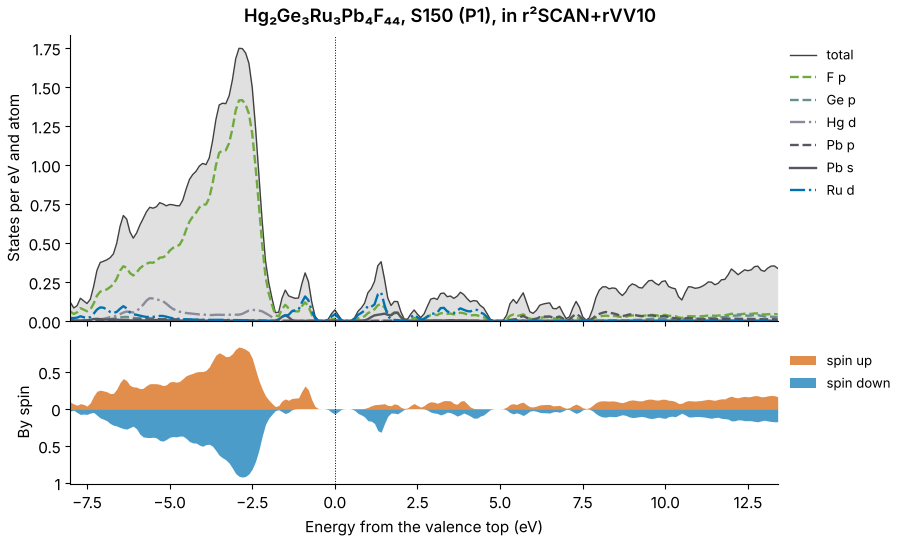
Density of states of S150, smeared by 0.1 eV. The gap on the k-mesh is 0.72 eV. The valence top has most weight on Ru d, and the conduction bottom on Ru d. No bands along a path were calculated for this cell of 56 atoms.

S206, an ordered state, has 56 atoms in the cell that was calculated.
Relaxed:
P1; a 7.815, b 7.977, c 13.264, α 86.8, β 80.6, γ 77.9
Hg 0.493 0.157 0.084
Hg 0.809 0.287 0.457
Ge 0.429 0.397 0.284
Ge 0.803 0.785 0.407
Ge 0.291 0.317 0.827
Ru 0.019 0.020 0.201
Ru 0.713 0.550 0.062
Ru 0.914 0.988 0.716
Pb 0.284 0.821 0.959
Pb 0.277 0.821 0.457
Pb 0.606 0.630 0.686
Pb 0.211 0.306 0.547
F 0.467 0.625 0.044
F 0.873 0.853 0.272
F 0.028 0.847 0.605
F 0.518 0.173 0.249
F 0.286 0.537 0.521
F 0.189 0.957 0.289
F 0.145 0.823 0.117
F 0.794 0.575 0.373
F 0.171 0.155 0.129
F 0.937 0.465 0.086
F 0.370 0.619 0.306
F 0.581 0.859 0.387
F 0.699 0.751 0.128
F 0.694 0.342 0.007
F 0.242 0.344 0.368
F 0.849 0.072 0.116
F 0.325 0.413 0.174
F 0.031 0.710 0.417
F 0.552 0.356 0.387
F 0.636 0.444 0.198
F 0.904 0.211 0.285
F 0.816 0.995 0.442
F 0.956 0.436 0.554
F 0.449 0.449 0.791
F 0.180 0.619 0.940
F 0.054 0.842 0.797
F 0.782 0.643 0.939
F 0.803 0.498 0.750
F 0.602 0.445 0.581
F 0.482 0.944 0.994
F 0.736 0.742 0.544
F 0.428 0.121 0.540
F 0.799 0.118 0.825
F 0.071 0.367 0.872
F 0.230 0.388 0.698
F 0.096 0.126 0.482
F 0.741 0.851 0.736
F 0.395 0.778 0.636
F 0.778 0.134 0.630
F 0.361 0.291 0.949
F 0.129 0.048 0.934
F 0.089 0.125 0.685
F 0.474 0.755 0.828
F 0.393 0.117 0.784
Hg has 6 or 8 F at 2.16–2.53 Å; Ge has 5 or 6 F at 1.70–1.92 Å; Ru has 6 F at 1.81–2.03 Å; Pb has 6 or 8 F at 1.96–2.66 Å (uncounted ones from 2.41).
By those neighbours, no two Hg share an anion; no two Ge share an anion; no two Ru share an anion; the Pb polyhedra share corners with one another and form chains. All the bonds between cations and anions together form a three-dimensional network.
Volume 14.24 Å³/atom. Energy +17.6 meV/atom above DFT's lowest, where the learned potential had +9.4 above its own lowest of these.
On the final k-mesh, 3×3×2, the largest force is 0.021 eV/Å.
The gap is 0.20 eV, and direct to within 0.005 eV.
The valence top lies at k = (0.333, 0.333, 0.500) in the calculated cell's axes in the down spin, and is 68% Ru d, 26% F p and 3% Pb s. Its inverse masses along x, y and z are 0.04, 0.14 and 0.03 per electron mass.
The conduction bottom lies at k = (0.333, 0.333, 0.000) in the calculated cell's axes in the down spin, and is 66% Ru d, 28% F p and 4% Pb s. Its inverse masses along x, y and z are 0.14, 0.09 and 0.02 per electron mass.
The net moment's size is 8.00 μB for the 56 atoms, with F -0.01 to 0.20 and Ru 1.60 to 2.11 in the atoms' spheres.
The relaxation and the bands in r²SCAN+rVV10 took 5692 s on 60 CPU cores (Intel(R) Xeon(R) Processor), not counting earlier runs of it.

S349, an ordered state, has 56 atoms in the cell that was calculated.
Relaxed:
P1; a 5.273, b 9.909, c 16.175, α 107.7, β 91.7, γ 96.5
Hg 0.062 0.067 0.015
Hg 0.931 0.120 0.402
Ge 0.659 0.986 0.198
Ge 0.060 0.284 0.642
Ge 0.365 0.883 0.415
Ru 0.516 0.434 0.409
Ru 0.772 0.528 0.972
Ru 0.518 0.817 0.688
Pb 0.154 0.698 0.193
Pb 0.902 0.177 0.832
Pb 0.643 0.363 0.168
Pb 0.493 0.746 0.885
F 0.395 0.502 0.149
F 0.609 0.226 0.774
F 0.840 0.495 0.084
F 0.981 0.285 0.532
F 0.191 0.605 0.832
F 0.583 0.444 0.522
F 0.820 0.952 0.747
F 0.140 0.275 0.757
F 0.967 0.065 0.251
F 0.432 0.414 0.286
F 0.505 0.384 0.945
F 0.246 0.800 0.486
F 0.724 0.808 0.191
F 0.692 0.939 0.448
F 0.546 0.674 0.007
F 0.091 0.876 0.342
F 0.007 0.386 0.931
F 0.903 0.114 0.622
F 0.720 0.601 0.421
F 0.780 0.967 0.094
F 0.914 0.430 0.687
F 0.212 0.118 0.881
F 0.575 0.166 0.210
F 0.441 0.737 0.328
F 0.342 0.916 0.152
F 0.231 0.522 0.435
F 0.735 0.125 0.935
F 0.364 0.874 0.799
F 0.382 0.305 0.632
F 0.390 0.960 0.657
F 0.902 0.523 0.249
F 0.548 0.006 0.308
F 0.853 0.856 0.909
F 0.645 0.687 0.741
F 0.431 0.218 0.064
F 0.795 0.328 0.373
F 0.960 0.261 0.125
F 0.314 0.254 0.385
F 0.355 0.914 0.976
F 0.240 0.688 0.640
F 0.302 0.060 0.469
F 0.046 0.674 0.010
F 0.698 0.762 0.592
F 0.713 0.559 0.862
Hg has 7 or 8 F at 2.23–2.56 Å; Ge has 5 or 6 F at 1.70–1.93 Å; Ru has 6 F at 1.81–1.98 Å; Pb has 6 or 7 F at 1.97–2.63 Å (uncounted ones from 2.41).
By those neighbours, no two Hg share an anion; no two Ge share an anion; no two Ru share an anion; the Pb polyhedra share corners and edges with one another and form isolated groups and chains. All the bonds between cations and anions together form a three-dimensional network.
Volume 14.25 Å³/atom. Energy +16.6 meV/atom above DFT's lowest, where the learned potential had +11.7 above its own lowest of these.
On the final k-mesh, 5×3×2, the largest force is 0.046 eV/Å.
The gap is 0.71 eV, and the smallest direct one 0.73 eV.
The valence top lies at k = (0.400, 0.000, 0.000) in the calculated cell's axes in the down spin, and is 73% Ru d, 22% F p and 3% Pb s. Its inverse masses along x, y and z are 0.02, 0.01 and 0.00 per electron mass.
The conduction bottom lies at k = (0.000, 0.000, 0.000) in the calculated cell's axes in the down spin, and is 49% Ru d, 32% F p and 13% Pb s. Its inverse masses along x, y and z are 0.33, 0.13 and 0.07 per electron mass.
The net moment's size is 8.00 μB for the 56 atoms, with F -0.01 to 0.21 and Ru 1.52 to 2.09 in the atoms' spheres.
The relaxation and the bands in r²SCAN+rVV10 took 118.45 CPU core-hours.

S541, an ordered state, has 56 atoms in the cell that was calculated.
Relaxed:
P1; a 7.686, b 7.928, c 13.216, α 90.5, β 95.7, γ 99.9
Hg 0.641 0.875 0.994
Hg 0.748 0.755 0.479
Ge 0.310 0.196 0.022
Ge 0.916 0.071 0.268
Ge 0.188 0.672 0.465
Ru 0.047 0.963 0.812
Ru 0.721 0.407 0.934
Ru 0.804 0.196 0.616
Pb 0.427 0.616 0.723
Pb 0.275 0.177 0.516
Pb 0.562 0.383 0.278
Pb 0.251 0.769 0.185
F 0.468 0.377 0.963
F 0.902 0.129 0.751
F 0.014 0.153 0.393
F 0.519 0.828 0.820
F 0.262 0.471 0.465
F 0.201 0.010 0.712
F 0.181 0.168 0.895
F 0.773 0.402 0.666
F 0.179 0.821 0.882
F 0.948 0.453 0.904
F 0.412 0.380 0.653
F 0.577 0.086 0.639
F 0.668 0.214 0.852
F 0.741 0.611 0.013
F 0.228 0.685 0.608
F 0.892 0.943 0.918
F 0.242 0.514 0.809
F 0.042 0.291 0.594
F 0.606 0.715 0.626
F 0.654 0.541 0.821
F 0.917 0.780 0.738
F 0.866 0.985 0.569
F 0.964 0.569 0.477
F 0.381 0.546 0.229
F 0.192 0.350 0.053
F 0.025 0.248 0.211
F 0.775 0.282 0.045
F 0.756 0.538 0.223
F 0.599 0.513 0.420
F 0.451 0.067 0.974
F 0.707 0.235 0.487
F 0.405 0.788 0.456
F 0.801 0.978 0.149
F 0.036 0.648 0.109
F 0.140 0.656 0.327
F 0.108 0.870 0.473
F 0.724 0.185 0.287
F 0.381 0.218 0.344
F 0.795 0.891 0.329
F 0.407 0.746 0.063
F 0.188 0.012 0.075
F 0.096 0.949 0.258
F 0.466 0.234 0.138
F 0.455 0.920 0.257
Hg has 5 or 6 F at 2.15–2.41 Å; Ge has 6 F at 1.70–1.94 Å; Ru has 6 F at 1.80–2.02 Å; Pb has 6 or 7 F at 1.94–2.90 Å (uncounted ones from 2.51).
By those neighbours, no two Hg share an anion; no two Ge share an anion; the Ru polyhedra share corners with one another and form isolated groups; the Pb polyhedra share corners with one another and form isolated groups. All the bonds between cations and anions together form a three-dimensional network.
Volume 14.09 Å³/atom. Energy +23.0 meV/atom above DFT's lowest, where the learned potential had +13.9 above its own lowest of these.
On the final k-mesh, 3×3×2, the largest force is 0.025 eV/Å.
The gap is 0.10 eV, and direct to within 0.005 eV.
The valence top lies at k = (-0.333, 0.333, 0.500) in the calculated cell's axes in the down spin, and is 71% Ru d and 27% F p. Its inverse masses along x, y and z are 0.05, 0.02 and -0.01 per electron mass.
The conduction bottom lies at k = (-0.333, 0.333, 0.000) in the calculated cell's axes in the down spin, and is 70% Ru d and 28% F p. Its inverse masses along x, y and z are 0.06, 0.04 and 0.01 per electron mass.
The net moment's size is 8.00 μB for the 56 atoms, with F 0.00 to 0.19 and Ru 1.76 to 2.06 in the atoms' spheres.
The relaxation and the bands in r²SCAN+rVV10 took 197.8 CPU core-hours.

S860, an ordered state, has 56 atoms in the cell that was calculated.
Relaxed:
P1; a 7.030, b 10.106, c 12.100, α 81.8, β 81.6, γ 81.0
Hg 0.739 0.231 0.933
Hg 0.801 0.666 0.505
Ge 0.307 0.155 0.060
Ge 0.242 0.768 0.521
Ge 0.487 0.536 0.732
Ru 0.469 0.413 0.194
Ru 0.064 0.919 0.264
Ru 0.784 0.786 0.928
Pb 0.303 0.769 0.008
Pb 0.077 0.357 0.462
Pb 0.543 0.241 0.614
Pb 0.116 0.036 0.731
F 0.059 0.212 0.063
F 0.257 0.463 0.303
F 0.000 0.474 0.590
F 0.251 0.774 0.220
F 0.881 0.803 0.332
F 0.586 0.289 0.297
F 0.670 0.365 0.079
F 0.172 0.206 0.373
F 0.627 0.835 0.059
F 0.563 0.106 0.074
F 0.895 0.065 0.304
F 0.811 0.264 0.507
F 0.314 0.278 0.163
F 0.305 0.024 0.978
F 0.594 0.548 0.220
F 0.335 0.529 0.086
F 0.982 0.926 0.122
F 0.373 0.370 0.501
F 0.183 0.907 0.408
F 0.265 0.037 0.193
F 0.198 0.648 0.440
F 0.884 0.507 0.384
F 0.492 0.755 0.465
F 0.222 0.865 0.825
F 0.876 0.958 0.904
F 0.707 0.217 0.743
F 0.386 0.275 0.947
F 0.389 0.099 0.741
F 0.278 0.897 0.602
F 0.672 0.629 0.956
F 0.147 0.204 0.606
F 0.991 0.784 0.578
F 0.335 0.595 0.847
F 0.582 0.864 0.848
F 0.536 0.094 0.522
F 0.616 0.471 0.602
F 0.364 0.387 0.732
F 0.886 0.005 0.666
F 0.294 0.633 0.640
F 0.983 0.703 0.014
F 0.665 0.448 0.816
F 0.614 0.678 0.690
F 0.027 0.185 0.841
F 0.934 0.734 0.801
Hg has 6 or 7 F at 2.18–2.57 Å; Ge has 6 F at 1.74–1.95 Å; Ru has 6 F at 1.82–2.03 Å; Pb has 6 to 10 F at 1.97–2.85 Å (uncounted ones from 2.45).
By those neighbours, no two Hg share an anion; the Ge polyhedra share corners with one another and form isolated groups; no two Ru share an anion; the Pb polyhedra share corners with one another and form chains. All the bonds between cations and anions together form a three-dimensional network.
Volume 14.88 Å³/atom. Energy +22.0 meV/atom above DFT's lowest, where the learned potential had +16.4 above its own lowest of these.
On the final k-mesh, 5×4×3, the largest force is 0.074 eV/Å.
The gap is 0.06 eV, and the smallest direct one 0.08 eV.
The valence top lies at k = (0.400, 0.500, 0.000) in the calculated cell's axes in the down spin, and is 74% Ru d and 24% F p. Its inverse masses along x, y and z are 0.02, 0.00 and 0.00 per electron mass.
The conduction bottom lies at k = (0.000, 0.000, 0.333) in the calculated cell's axes in the down spin, and is 44% Ru d, 34% F p and 16% Pb s. Its inverse masses along x, y and z are 0.39, 0.11 and 0.15 per electron mass.
The net moment's size is 8.02 μB for the 56 atoms, with F 0.00 to 0.22 and Ru 1.67 to 2.11 in the atoms' spheres.
The relaxation and the bands in r²SCAN+rVV10 took 299.62 CPU core-hours.

S936, an ordered state, has 56 atoms in the cell that was calculated.
Relaxed:
P1; a 7.860, b 9.508, c 12.481, α 84.2, β 85.0, γ 66.4
Hg 0.575 0.995 0.113
Hg 0.588 0.091 0.566
Ge 0.687 0.809 0.397
Ge 0.101 0.428 0.641
Ge 0.386 0.303 0.866
Ru 0.430 0.390 0.288
Ru 0.760 0.516 0.098
Ru 0.627 0.669 0.676
Pb 0.332 0.812 0.940
Pb 0.059 0.028 0.157
Pb 0.187 0.804 0.477
Pb 0.004 0.080 0.702
F 0.528 0.584 0.028
F 0.095 0.886 0.298
F 0.494 0.953 0.474
F 0.529 0.245 0.185
F 0.313 0.306 0.576
F 0.281 0.090 0.177
F 0.280 0.812 0.114
F 0.879 0.668 0.339
F 0.137 0.046 0.989
F 0.972 0.446 0.169
F 0.348 0.542 0.387
F 0.511 0.757 0.356
F 0.686 0.713 0.146
F 0.817 0.322 0.051
F 0.257 0.316 0.339
F 0.873 0.956 0.092
F 0.278 0.523 0.188
F 0.831 0.881 0.464
F 0.592 0.257 0.391
F 0.625 0.471 0.232
F 0.890 0.193 0.248
F 0.660 0.955 0.289
F 0.112 0.594 0.569
F 0.475 0.439 0.869
F 0.151 0.722 0.919
F 0.987 0.885 0.652
F 0.864 0.575 0.976
F 0.894 0.560 0.720
F 0.619 0.481 0.671
F 0.528 0.894 0.961
F 0.708 0.670 0.521
F 0.160 0.063 0.563
F 0.850 0.114 0.838
F 0.179 0.327 0.933
F 0.238 0.447 0.748
F 0.962 0.393 0.557
F 0.638 0.863 0.681
F 0.376 0.760 0.637
F 0.759 0.198 0.614
F 0.525 0.182 0.970
F 0.253 0.954 0.791
F 0.085 0.267 0.735
F 0.560 0.675 0.829
F 0.470 0.168 0.772
Hg has 5 or 7 F at 2.13–2.51 Å (uncounted ones from 2.56); Ge has 5 or 6 F at 1.70–2.01 Å; Ru has 6 F at 1.81–2.03 Å; Pb has 6 to 8 F at 1.97–2.75 Å.
By those neighbours, no two Hg share an anion; the Ge polyhedra share corners with one another and form isolated groups; the Ru polyhedra share corners with one another and form isolated groups; the Pb polyhedra share corners and edges with one another and form chains. All the bonds between cations and anions together form a three-dimensional network.
Volume 15.17 Å³/atom. Energy +29.5 meV/atom above DFT's lowest, where the learned potential had +17.2 above its own lowest of these.
On the final k-mesh, 3×3×2, the largest force is 0.032 eV/Å.
The gap is 0.40 eV, and the smallest direct one 0.41 eV.
The valence top lies at k = (-0.333, 0.333, 0.500) in the calculated cell's axes in the down spin, and is 73% Ru d and 23% F p. Its inverse masses along x, y and z are 0.01, 0.01 and 0.05 per electron mass.
The conduction bottom lies at k = (0.000, 0.000, 0.500) in the calculated cell's axes in the down spin, and is 62% Ru d, 29% F p and 5% Pb s. Its inverse masses along x, y and z are 0.23, 0.19 and 0.01 per electron mass.
The net moment's size is 8.00 μB for the 56 atoms, with F -0.01 to 0.20 and Ru 1.51 to 2.10 in the atoms' spheres.
The relaxation and the bands in r²SCAN+rVV10 took 208.95 CPU core-hours.

S97, an ordered state, has 56 atoms in the cell that was calculated.
Relaxed:
P1; a 7.553, b 8.429, c 12.914, α 88.4, β 80.0, γ 77.7
Hg 0.534 0.156 0.052
Hg 0.776 0.249 0.484
Ge 0.419 0.396 0.267
Ge 0.788 0.800 0.403
Ge 0.295 0.313 0.814
Ru 0.310 0.790 0.977
Ru 0.737 0.540 0.059
Ru 0.904 0.963 0.737
Pb 0.016 0.045 0.194
Pb 0.272 0.811 0.446
Pb 0.590 0.650 0.684
Pb 0.243 0.318 0.522
F 0.494 0.598 0.017
F 0.852 0.872 0.266
F 0.020 0.859 0.609
F 0.511 0.183 0.236
F 0.252 0.554 0.534
F 0.195 0.975 0.298
F 0.194 0.817 0.124
F 0.711 0.634 0.364
F 0.212 0.153 0.107
F 0.960 0.468 0.098
F 0.357 0.606 0.293
F 0.563 0.925 0.412
F 0.690 0.732 0.132
F 0.742 0.339 0.996
F 0.214 0.351 0.350
F 0.826 0.063 0.096
F 0.332 0.413 0.149
F 0.020 0.694 0.396
F 0.514 0.364 0.388
F 0.645 0.432 0.193
F 0.878 0.227 0.302
F 0.865 0.977 0.445
F 0.960 0.402 0.534
F 0.387 0.483 0.769
F 0.168 0.646 0.962
F 0.018 0.785 0.804
F 0.824 0.633 0.939
F 0.775 0.512 0.755
F 0.593 0.467 0.576
F 0.485 0.917 0.994
F 0.746 0.743 0.543
F 0.487 0.181 0.552
F 0.776 0.059 0.864
F 0.082 0.339 0.889
F 0.185 0.342 0.695
F 0.167 0.103 0.501
F 0.700 0.858 0.733
F 0.384 0.795 0.627
F 0.789 0.140 0.661
F 0.408 0.310 0.926
F 0.143 0.971 0.946
F 0.095 0.063 0.738
F 0.419 0.767 0.830
F 0.420 0.126 0.772
Hg has 7 F at 2.27–2.58 Å; Ge has 5 or 6 F at 1.70–1.88 Å; Ru has 6 F at 1.81–2.01 Å; Pb has 6 or 8 F at 1.96–2.61 Å (uncounted ones from 2.40).
By those neighbours, no two Hg share an anion; no two Ge share an anion; the Ru polyhedra share corners with one another and form isolated groups; the Pb polyhedra share corners with one another and form chains. All the bonds between cations and anions together form a three-dimensional network.
Volume 14.12 Å³/atom. Energy +14.2 meV/atom above DFT's lowest, where the learned potential had +7.0 above its own lowest of these.
On the final k-mesh, 3×3×2, the largest force is 0.025 eV/Å.
The gap is 0.42 eV, and direct to within 0.005 eV.
The valence top lies at k = (0.000, 0.333, 0.000) in the calculated cell's axes in the down spin, and is 68% Ru d and 26% F p. Its inverse masses along x, y and z are -0.01, 0.01 and 0.06 per electron mass.
The conduction bottom lies at k = (0.000, 0.000, 0.000) in the calculated cell's axes in the down spin, and is 65% Ru d, 28% F p and 4% Pb s. Its inverse masses along x, y and z are 0.19, 0.06 and 0.02 per electron mass.
The net moment's size is 8.00 μB for the 56 atoms, with F -0.01 to 0.20 and Ru 1.63 to 2.11 in the atoms' spheres.
The relaxation and the bands in r²SCAN+rVV10 took 113.87 CPU core-hours.
